# The electronic structure of BaCaPb4Br2O5, state by state

The nominal charges in BaCaPb4Br2O5 are Ba +2, Ca +2, Pb +2, Br -1 and O -2. A search with a learned interatomic potential found its low states, of which a few were chosen to stand for the rest. The states were relaxed in DFT (VASP 6.6.1, r²SCAN+rVV10, PAW, a cutoff of 600 eV, no spin-orbit coupling and no U), keeping their symmetry. They were picked by the potential's energies, as the lowest states of the close polymorphs and of some unlike ones, with samples of the orderings, so some low states are left out. The relaxations used a coarser k-mesh than the final energies and bands. A structure is given by its space group, its conventional cell in Å and degrees, and one atom of each site, with its Wyckoff position and fractional coordinates. Wave vectors and meshes refer to the primitive cell that was calculated, which isn't always the one printed. An atom's neighbours are those within 1.2 times the distance of its nearest, with each distance scaled by the two atoms' covalent radii, and any within the sum of those radii.

F1-1, one ordering of polymorph F1, has 52 atoms in the cell that was calculated.
Its relaxation, from the learned potential's structure, with the volume in Å³/atom, the pressure in GPa, the largest force in eV/Å and the energy in meV/atom above the last step's:
22.586 +1.14 0.351 +2.03
22.953 +0.72 0.355 +1.41
23.042 -0.04 0.019 0.00
Relaxed:
Pnma; a 13.258, b 15.151, c 5.965, α 90.0, β 90.0, γ 90.0
Ba 4c 0.237 0.250 0.813
Ca 4c 0.432 0.250 0.331
Pb 8d 0.475 0.115 0.787
Pb 8d 0.318 0.049 0.284
Br 8d 0.114 0.121 0.234
O 8d 0.348 0.144 0.545
O 4c 0.026 0.250 0.796
O 8d 0.132 0.848 0.558
Ba has 7 Br/O at 2.71–3.57 Å; Ca has 7 Br/O at 2.33–3.12 Å; Pb has 3 Br/O at 2.16–2.93 Å.
By those neighbours, no two Ba share an anion; no two Ca share an anion; the Pb polyhedra share corners with one another and form chains. All the bonds between cations and anions together form sheets.

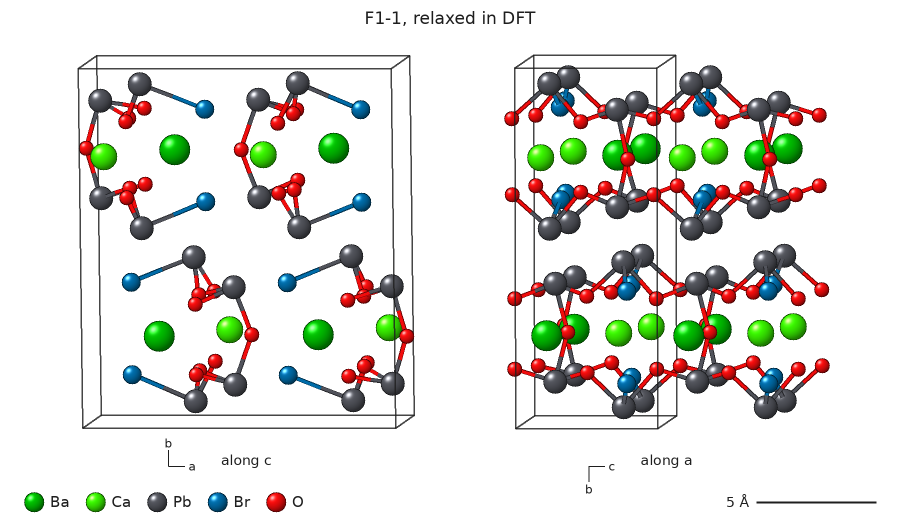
F1-1, relaxed in DFT, seen along c (left) and along a (right), with its conventional cell outlined. The bonds of Ba and Ca are left out.

Volume 23.04 Å³/atom. Energy 0.0 meV/atom above DFT's lowest, where the learned potential had 0.0 above its own lowest of these.
On the final k-mesh, 4×2×2, the largest force is 0.030 eV/Å.
The gap is 2.90 eV, and the smallest direct one 2.95 eV.
The valence top lies at k = (0.500, 0.000, 0.000) in the calculated cell's axes, and is, by the weights at the k-mesh's own edge, 53% O p, 20% Pb s, 14% Pb p and 10% Br p, 2-fold degenerate or nearly so. Its inverse masses along x, y and z, as a mean over those bands, are 0.10, 1.19 and 0.28 per electron mass.
The conduction bottom lies at k = (0.250, 0.500, 0.000) in the calculated cell's axes, and is, by the weights at the k-mesh's own edge, 48% Pb p, 21% O p, 9% Pb s, 4% Br p and 4% O s, 2-fold degenerate or nearly so. Its inverse masses along x, y and z, as a mean over those bands, are 1.55, 1.13 and 0.08 per electron mass.
The relaxation and the bands in r²SCAN+rVV10 took 6767 s on 16 CPU cores (AMD EPYC).
In our DFT code, on that code's own k-mesh, r²SCAN without rVV10 gives a gap of 2.95 eV and the hybrid with 21.2% exact exchange 4.17 eV. That share is 1/ε∞, with ε∞ = 4.71 from r²SCAN's linear response for this state. Adding the shift gives 4.12 eV.
The bands nearest the valence top, in eV from it:
Γ: -0.87 -0.82 -0.63 -0.62 -0.40 -0.17 -0.14 -0.04 3.08 3.10 3.16 3.21 3.22 3.32 3.33 3.43
X: -0.75 -0.75 -0.72 -0.72 -0.30 -0.30 -0.10 -0.10 2.92 2.92 3.19 3.19 3.22 3.22 3.40 3.40
S: -0.74 -0.74 -0.74 -0.74 -0.23 -0.23 -0.23 -0.23 3.08 3.08 3.08 3.08 3.31 3.31 3.31 3.31
Y: -0.86 -0.86 -0.65 -0.65 -0.21 -0.21 -0.21 -0.21 3.16 3.16 3.21 3.21 3.33 3.33 3.37 3.37
Z: -0.68 -0.68 -0.49 -0.49 -0.14 -0.14 0.00 0.00 3.02 3.02 3.14 3.14 3.28 3.28 3.42 3.42
U: -0.61 -0.61 -0.56 -0.56 -0.14 -0.14 -0.01 -0.01 2.94 2.94 3.12 3.12 3.18 3.18 3.40 3.40
R: -0.52 -0.52 -0.52 -0.52 -0.12 -0.12 -0.12 -0.12 3.05 3.05 3.05 3.05 3.28 3.28 3.28 3.28
T: -0.61 -0.61 -0.45 -0.45 -0.13 -0.13 -0.11 -0.11 3.13 3.13 3.19 3.19 3.28 3.28 3.29 3.29
0.2 of the way from Γ to X: -0.86 -0.82 -0.64 -0.62 -0.39 -0.17 -0.14 -0.04 3.07 3.08 3.16 3.20 3.21 3.33 3.36 3.41
0.4 of the way from Γ to X: -0.83 -0.81 -0.67 -0.63 -0.38 -0.20 -0.13 -0.05 3.02 3.03 3.16 3.18 3.21 3.34 3.38 3.42
0.6 of the way from Γ to X: -0.80 -0.79 -0.70 -0.65 -0.36 -0.22 -0.12 -0.06 2.96 2.99 3.16 3.18 3.20 3.32 3.36 3.44
0.8 of the way from Γ to X: -0.78 -0.76 -0.73 -0.68 -0.33 -0.26 -0.11 -0.08 2.93 2.94 3.18 3.18 3.20 3.27 3.38 3.42
0.2 of the way from X to S: -0.75 -0.75 -0.72 -0.72 -0.29 -0.29 -0.10 -0.10 2.93 2.93 3.19 3.19 3.21 3.21 3.39 3.39
0.4 of the way from X to S: -0.75 -0.75 -0.73 -0.73 -0.29 -0.29 -0.12 -0.12 2.96 2.96 3.19 3.19 3.22 3.22 3.38 3.38
0.6 of the way from X to S: -0.75 -0.75 -0.73 -0.73 -0.28 -0.28 -0.16 -0.16 2.99 2.99 3.16 3.16 3.25 3.25 3.36 3.36
0.8 of the way from X to S: -0.75 -0.75 -0.74 -0.74 -0.26 -0.26 -0.19 -0.19 3.03 3.03 3.12 3.12 3.28 3.28 3.34 3.34
0.2 of the way from S to Y: -0.78 -0.78 -0.71 -0.71 -0.23 -0.23 -0.23 -0.23 3.07 3.07 3.11 3.11 3.30 3.30 3.32 3.32
0.4 of the way from S to Y: -0.81 -0.81 -0.69 -0.69 -0.23 -0.23 -0.22 -0.22 3.08 3.08 3.15 3.15 3.30 3.30 3.33 3.33
0.6 of the way from S to Y: -0.84 -0.84 -0.67 -0.67 -0.22 -0.22 -0.21 -0.21 3.11 3.11 3.18 3.18 3.31 3.31 3.34 3.34
0.8 of the way from S to Y: -0.86 -0.86 -0.65 -0.65 -0.21 -0.21 -0.21 -0.21 3.14 3.14 3.20 3.20 3.33 3.33 3.35 3.35
0.2 of the way from Y to Γ: -0.85 -0.83 -0.65 -0.64 -0.26 -0.21 -0.20 -0.16 3.15 3.16 3.18 3.22 3.33 3.33 3.35 3.38
0.4 of the way from Y to Γ: -0.84 -0.83 -0.64 -0.64 -0.31 -0.20 -0.19 -0.11 3.14 3.15 3.16 3.22 3.28 3.33 3.36 3.37
0.6 of the way from Y to Γ: -0.85 -0.83 -0.63 -0.63 -0.35 -0.18 -0.17 -0.07 3.12 3.13 3.16 3.22 3.25 3.33 3.34 3.40
0.8 of the way from Y to Γ: -0.86 -0.82 -0.63 -0.63 -0.39 -0.17 -0.15 -0.05 3.09 3.11 3.16 3.21 3.23 3.32 3.33 3.42
0.2 of the way from Γ to Z: -0.85 -0.80 -0.64 -0.63 -0.39 -0.15 -0.14 -0.03 3.07 3.09 3.18 3.18 3.27 3.32 3.36 3.39
0.4 of the way from Γ to Z: -0.76 -0.75 -0.66 -0.64 -0.35 -0.13 -0.10 -0.02 3.02 3.09 3.17 3.18 3.25 3.33 3.34 3.40
0.6 of the way from Γ to Z: -0.71 -0.69 -0.66 -0.56 -0.28 -0.11 -0.05 -0.02 3.00 3.04 3.15 3.17 3.20 3.30 3.36 3.55
0.8 of the way from Γ to Z: -0.69 -0.69 -0.56 -0.49 -0.19 -0.11 -0.01 -0.01 3.00 3.03 3.12 3.19 3.23 3.29 3.36 3.50
0.2 of the way from Z to U: -0.69 -0.69 -0.49 -0.49 -0.14 -0.14 0.00 0.00 3.01 3.01 3.14 3.14 3.27 3.27 3.43 3.43
0.4 of the way from Z to U: -0.69 -0.69 -0.50 -0.50 -0.14 -0.14 0.00 0.00 2.98 2.98 3.14 3.14 3.24 3.24 3.43 3.43
0.6 of the way from Z to U: -0.66 -0.66 -0.52 -0.52 -0.14 -0.14 -0.01 -0.01 2.96 2.96 3.13 3.13 3.21 3.21 3.42 3.42
0.8 of the way from Z to U: -0.63 -0.63 -0.55 -0.55 -0.14 -0.14 -0.01 -0.01 2.94 2.94 3.12 3.12 3.19 3.19 3.40 3.40
0.2 of the way from U to R: -0.61 -0.61 -0.55 -0.55 -0.14 -0.14 -0.02 -0.02 2.94 2.94 3.12 3.12 3.17 3.17 3.39 3.39
0.4 of the way from U to R: -0.59 -0.59 -0.54 -0.54 -0.14 -0.14 -0.04 -0.04 2.96 2.96 3.14 3.14 3.17 3.17 3.38 3.38
0.6 of the way from U to R: -0.56 -0.56 -0.53 -0.53 -0.14 -0.14 -0.07 -0.07 2.98 2.98 3.12 3.12 3.20 3.20 3.35 3.35
0.8 of the way from U to R: -0.54 -0.54 -0.52 -0.52 -0.14 -0.14 -0.10 -0.10 3.02 3.02 3.09 3.09 3.24 3.24 3.32 3.32
0.2 of the way from R to T: -0.55 -0.55 -0.50 -0.50 -0.13 -0.13 -0.12 -0.12 3.06 3.06 3.06 3.06 3.27 3.27 3.29 3.29
0.4 of the way from R to T: -0.57 -0.57 -0.48 -0.48 -0.13 -0.13 -0.12 -0.12 3.08 3.08 3.09 3.09 3.28 3.28 3.31 3.31
0.6 of the way from R to T: -0.59 -0.59 -0.46 -0.46 -0.13 -0.13 -0.11 -0.11 3.10 3.10 3.12 3.12 3.28 3.28 3.31 3.31
0.8 of the way from R to T: -0.60 -0.60 -0.45 -0.45 -0.13 -0.13 -0.11 -0.11 3.12 3.12 3.17 3.17 3.28 3.28 3.30 3.30
0.2 of the way from T to Z: -0.62 -0.62 -0.45 -0.45 -0.14 -0.14 -0.09 -0.09 3.11 3.11 3.21 3.21 3.24 3.24 3.33 3.33
0.4 of the way from T to Z: -0.64 -0.64 -0.46 -0.46 -0.14 -0.14 -0.06 -0.06 3.08 3.08 3.20 3.20 3.24 3.24 3.37 3.37
0.6 of the way from T to Z: -0.67 -0.67 -0.47 -0.47 -0.14 -0.14 -0.03 -0.03 3.05 3.05 3.17 3.17 3.26 3.26 3.40 3.40
0.8 of the way from T to Z: -0.68 -0.68 -0.48 -0.48 -0.14 -0.14 -0.01 -0.01 3.03 3.03 3.15 3.15 3.28 3.28 3.42 3.42
0.2 of the way from X to U: -0.75 -0.75 -0.71 -0.71 -0.28 -0.28 -0.08 -0.08 2.92 2.92 3.17 3.17 3.21 3.21 3.37 3.37
0.4 of the way from X to U: -0.75 -0.75 -0.68 -0.68 -0.25 -0.25 -0.06 -0.06 2.91 2.91 3.16 3.16 3.19 3.19 3.34 3.34
0.6 of the way from X to U: -0.71 -0.71 -0.62 -0.62 -0.20 -0.20 -0.04 -0.04 2.90 2.90 3.17 3.17 3.17 3.17 3.35 3.35
0.8 of the way from X to U: -0.64 -0.64 -0.58 -0.58 -0.15 -0.15 -0.02 -0.02 2.91 2.91 3.15 3.15 3.17 3.17 3.39 3.39
0.2 of the way from Y to T: -0.83 -0.83 -0.64 -0.64 -0.20 -0.20 -0.20 -0.20 3.12 3.12 3.24 3.24 3.33 3.33 3.38 3.38
0.4 of the way from Y to T: -0.73 -0.73 -0.63 -0.63 -0.20 -0.20 -0.18 -0.18 3.07 3.07 3.22 3.22 3.29 3.29 3.44 3.44
0.6 of the way from Y to T: -0.63 -0.63 -0.58 -0.58 -0.18 -0.18 -0.15 -0.15 3.06 3.06 3.19 3.19 3.27 3.27 3.41 3.41
0.8 of the way from Y to T: -0.61 -0.61 -0.48 -0.48 -0.15 -0.15 -0.12 -0.12 3.10 3.10 3.20 3.20 3.25 3.25 3.35 3.35
0.2 of the way from S to R: -0.72 -0.72 -0.72 -0.72 -0.22 -0.22 -0.22 -0.22 3.07 3.07 3.07 3.07 3.29 3.29 3.29 3.29
0.4 of the way from S to R: -0.66 -0.66 -0.66 -0.66 -0.20 -0.20 -0.20 -0.20 3.06 3.06 3.06 3.06 3.25 3.25 3.25 3.25
0.6 of the way from S to R: -0.59 -0.59 -0.59 -0.59 -0.17 -0.17 -0.17 -0.17 3.04 3.04 3.04 3.04 3.27 3.27 3.27 3.27
0.8 of the way from S to R: -0.54 -0.54 -0.54 -0.54 -0.14 -0.14 -0.14 -0.14 3.04 3.04 3.04 3.04 3.28 3.28 3.28 3.28
The density of states per eV and atom, smeared by 0.1 eV, against the energy in eV from the valence top. An orbital's share counts only what lies in the atoms' spheres. Energies with no states are left out. Columns: total, O p, Ca d, Br p, Ba d, Ba f, Pb s, Pb p.
-8.0: 0.06 0.01 0.00 0.00 0.00 0.00 0.03 0.00
-7.8: 0.26 0.04 0.00 0.00 0.00 0.00 0.13 0.00
-7.6: 0.35 0.05 0.00 0.01 0.00 0.00 0.18 0.00
-7.4: 0.47 0.06 0.00 0.01 0.00 0.00 0.24 0.00
-7.2: 0.43 0.05 0.00 0.01 0.00 0.00 0.22 0.00
-7.0: 0.35 0.04 0.00 0.01 0.00 0.00 0.18 0.00
-6.8: 0.27 0.03 0.00 0.00 0.00 0.00 0.14 0.00
-6.6: 0.15 0.02 0.00 0.00 0.00 0.00 0.07 0.00
-6.4: 0.23 0.03 0.00 0.00 0.00 0.00 0.12 0.00
-6.2: 0.25 0.03 0.00 0.00 0.00 0.00 0.13 0.00
-6.0: 0.18 0.02 0.00 0.00 0.00 0.00 0.09 0.00
-5.8: 0.07 0.01 0.00 0.00 0.00 0.00 0.04 0.00
-5.6: 0.01 0.00 0.00 0.00 0.00 0.00 0.01 0.00
-3.8: 0.12 0.02 0.00 0.03 0.00 0.00 0.00 0.01
-3.6: 0.49 0.11 0.00 0.11 0.00 0.00 0.00 0.04
-3.4: 0.86 0.21 0.00 0.18 0.00 0.00 0.00 0.08
-3.2: 0.85 0.23 0.00 0.17 0.00 0.00 0.01 0.07
-3.0: 0.83 0.23 0.00 0.17 0.00 0.00 0.01 0.06
-2.8: 0.87 0.25 0.00 0.19 0.00 0.00 0.01 0.06
-2.6: 0.96 0.31 0.01 0.19 0.00 0.00 0.01 0.06
-2.4: 0.92 0.36 0.01 0.15 0.00 0.00 0.01 0.05
-2.2: 1.11 0.47 0.01 0.16 0.00 0.00 0.02 0.06
-2.0: 1.07 0.41 0.01 0.21 0.00 0.00 0.02 0.05
-1.8: 1.27 0.49 0.01 0.27 0.00 0.00 0.02 0.04
-1.6: 1.37 0.63 0.01 0.21 0.00 0.00 0.03 0.04
-1.4: 1.28 0.67 0.01 0.13 0.00 0.00 0.03 0.04
-1.2: 1.00 0.58 0.01 0.06 0.00 0.00 0.02 0.03
-1.0: 0.91 0.52 0.00 0.05 0.00 0.00 0.03 0.04
-0.8: 0.89 0.45 0.00 0.07 0.00 0.00 0.06 0.05
-0.6: 0.51 0.24 0.00 0.04 0.00 0.00 0.06 0.03
-0.4: 0.15 0.06 0.00 0.01 0.00 0.00 0.02 0.01
-0.2: 0.45 0.19 0.00 0.03 0.00 0.00 0.07 0.04
0.0: 0.23 0.10 0.00 0.02 0.00 0.00 0.04 0.02
0.2: 0.01 0.00 0.00 0.00 0.00 0.00 0.00 0.00
2.8: 0.05 0.01 0.00 0.00 0.00 0.00 0.00 0.01
3.0: 0.37 0.04 0.00 0.01 0.00 0.00 0.02 0.09
3.2: 0.70 0.08 0.01 0.03 0.00 0.00 0.03 0.16
3.4: 0.43 0.05 0.00 0.02 0.00 0.00 0.02 0.10
3.6: 0.24 0.02 0.00 0.01 0.00 0.00 0.01 0.05
3.8: 0.33 0.03 0.00 0.01 0.00 0.00 0.01 0.07
4.0: 0.45 0.04 0.01 0.02 0.01 0.00 0.02 0.10
4.2: 0.45 0.04 0.01 0.01 0.01 0.00 0.02 0.09
4.4: 0.48 0.04 0.01 0.01 0.01 0.00 0.02 0.10
4.6: 0.34 0.03 0.00 0.01 0.01 0.00 0.02 0.07
4.8: 0.26 0.02 0.00 0.01 0.01 0.00 0.01 0.05
5.0: 0.41 0.03 0.01 0.01 0.01 0.00 0.01 0.09
5.2: 0.35 0.03 0.01 0.01 0.01 0.00 0.01 0.07
5.4: 0.49 0.04 0.02 0.01 0.02 0.00 0.01 0.09
5.6: 0.59 0.05 0.02 0.02 0.03 0.00 0.01 0.11
5.8: 0.50 0.04 0.02 0.01 0.03 0.00 0.01 0.09
6.0: 0.49 0.03 0.02 0.01 0.03 0.00 0.01 0.09
6.2: 0.56 0.04 0.04 0.01 0.03 0.00 0.01 0.10
6.4: 0.60 0.05 0.07 0.01 0.03 0.00 0.01 0.09
6.6: 0.65 0.05 0.09 0.01 0.04 0.00 0.01 0.07
6.8: 0.72 0.05 0.13 0.01 0.04 0.00 0.01 0.08
7.0: 0.72 0.05 0.13 0.01 0.05 0.00 0.01 0.08
7.2: 0.84 0.06 0.15 0.02 0.07 0.00 0.01 0.09
7.4: 0.88 0.06 0.14 0.02 0.09 0.01 0.01 0.08
7.6: 0.93 0.07 0.13 0.03 0.10 0.01 0.01 0.09
7.8: 0.93 0.07 0.16 0.03 0.09 0.01 0.02 0.09
8.0: 0.96 0.07 0.24 0.03 0.06 0.01 0.02 0.10
8.2: 0.80 0.06 0.22 0.02 0.04 0.01 0.01 0.09
8.4: 0.60 0.05 0.16 0.01 0.03 0.01 0.01 0.07
8.6: 0.73 0.05 0.20 0.01 0.04 0.01 0.01 0.07
8.8: 0.68 0.05 0.17 0.01 0.03 0.02 0.01 0.07
9.0: 0.49 0.03 0.12 0.01 0.02 0.02 0.01 0.04
9.2: 0.43 0.02 0.07 0.01 0.01 0.02 0.01 0.02
9.4: 0.55 0.03 0.08 0.01 0.01 0.04 0.01 0.03
9.6: 0.55 0.03 0.07 0.01 0.02 0.05 0.01 0.03
9.8: 0.38 0.02 0.03 0.01 0.01 0.06 0.01 0.02

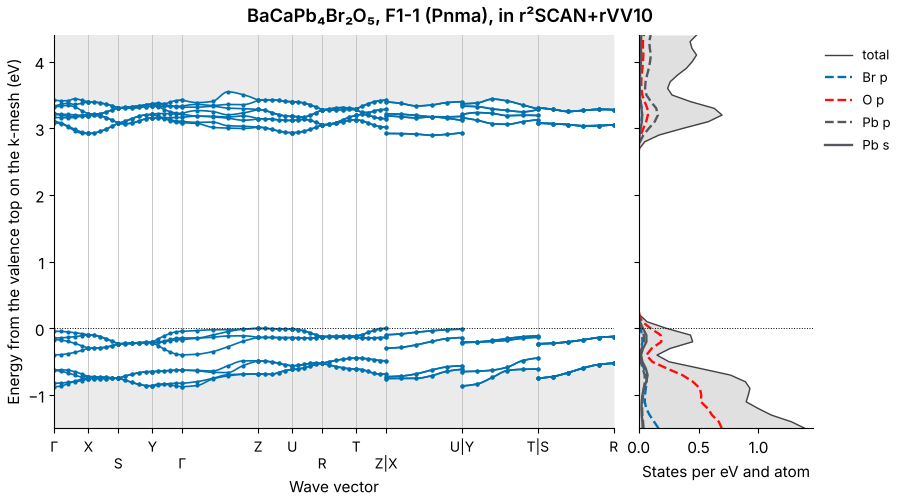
Bands and density of states of F1-1, in its cell of 52 atoms. The gap is 2.90 eV and indirect. The valence top lies at k = (0.50, 0.00, 0.00) in the calculated cell's axes with most weight on O p, and the conduction bottom at k = (0.25, 0.50, 0.00) in the calculated cell's axes with most on Pb p. Dots are calculated levels and lines join them in order of energy; only 16 bands round the valence top were kept, and any others lie in the grey areas.

F1-SQS, a special quasirandom structure of polymorph F1, has 52 atoms in the cell that was calculated.
Its relaxation, from the learned potential's structure, with the volume in Å³/atom, the pressure in GPa, the largest force in eV/Å and the energy in meV/atom above the last step's:
23.957 +0.93 0.408 +2.28
24.437 +0.52 0.398 +2.42
24.130 +0.02 0.049 +0.09
24.141 -0.02 0.099 +0.12
24.145 -0.03 0.040 +0.02
24.116 0.00 0.026 0.00
Relaxed:
P1; a 6.045, b 13.141, c 15.829, α 86.7, β 89.0, γ 87.7
Ba 0.840 0.713 0.532
Ba 0.355 0.499 0.610
Ba 0.821 0.001 0.351
Ba 0.658 0.516 0.121
Ca 0.327 0.894 0.197
Ca 0.875 0.571 0.734
Ca 0.119 0.429 0.255
Ca 0.647 0.102 0.785
Pb 0.761 0.947 0.082
Pb 0.303 0.518 0.877
Pb 0.267 0.795 0.007
Pb 0.777 0.678 0.917
Pb 0.838 0.767 0.259
Pb 0.355 0.732 0.718
Pb 0.321 0.822 0.429
Pb 0.200 0.049 0.915
Pb 0.166 0.300 0.076
Pb 0.679 0.204 0.977
Pb 0.641 0.269 0.239
Pb 0.705 0.188 0.580
Pb 0.168 0.268 0.773
Pb 0.212 0.299 0.441
Pb 0.212 0.043 0.658
Pb 0.688 0.464 0.389
Br 0.156 0.601 0.107
Br 0.783 0.891 0.862
Br 0.738 0.949 0.566
Br 0.196 0.594 0.404
Br 0.156 0.105 0.180
Br 0.809 0.413 0.926
Br 0.858 0.399 0.611
Br 0.310 0.079 0.412
O 0.533 0.816 0.092
O 0.779 0.521 0.266
O 0.561 0.624 0.818
O 0.058 0.855 0.108
O 0.058 0.645 0.837
O 0.306 0.023 0.789
O 0.601 0.640 0.640
O 0.651 0.812 0.382
O 0.110 0.651 0.643
O 0.128 0.854 0.315
O 0.400 0.365 0.160
O 0.688 0.930 0.221
O 0.423 0.189 0.884
O 0.904 0.354 0.159
O 0.907 0.149 0.882
O 0.223 0.450 0.759
O 0.432 0.188 0.672
O 0.430 0.361 0.339
O 0.918 0.145 0.686
O 0.938 0.331 0.359
Ba has 4 to 6 Br/O at 2.40–3.55 Å (uncounted ones from 2.88); Ca has 5 to 7 Br/O at 2.24–3.35 Å; Pb has 3 to 6 Br/O at 2.11–3.53 Å (uncounted ones from 2.81).
By those neighbours, the Ba polyhedra share corners and edges with one another and form chains; no two Ca share an anion; the Pb polyhedra share corners and edges with one another and form chains. All the bonds between cations and anions together form sheets.

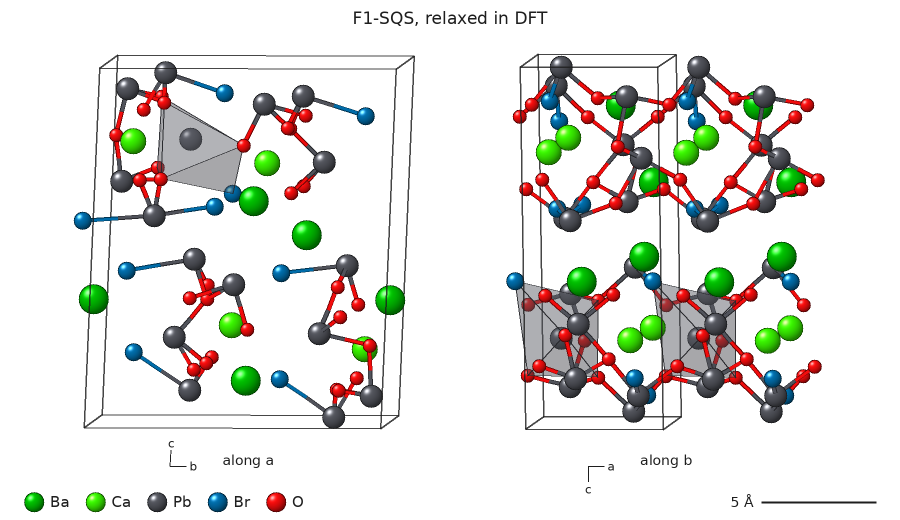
F1-SQS, relaxed in DFT, seen along a (left) and along b (right), with its conventional cell outlined. Polyhedra are drawn round Pb where four to nine neighbours enclose it, and the bonds of Ba and Ca are left out.

Volume 24.12 Å³/atom. Energy +99.1 meV/atom above DFT's lowest, where the learned potential had +105.6 above its own lowest of these.
On the final k-mesh, 4×2×2, the largest force is 0.048 eV/Å.
The gap is 2.50 eV, and the smallest direct one 2.55 eV.
The valence top lies at k = (0.500, 0.500, 0.000) in the calculated cell's axes, and is, by the weights at the k-mesh's own edge, 64% O p, 20% Pb s, 7% Br p and 6% Pb p. Its inverse masses along x, y and z are 0.72, 0.14 and 0.02 per electron mass.
The conduction bottom lies at k = (0.250, 0.000, 0.000) in the calculated cell's axes, and is, by the weights at the k-mesh's own edge, 57% Pb p, 19% O p, 5% Br p, 4% Br s and 3% Pb s. Its inverse masses along x, y and z are 0.25, 0.84 and 0.35 per electron mass.
The relaxation and the bands in r²SCAN+rVV10 took 14790 s on 16 CPU cores (Intel(R) Xeon(R) Processor).
In our DFT code, on that code's own k-mesh, r²SCAN without rVV10 gives a gap of 2.62 eV and the hybrid with 21.2% exact exchange 3.89 eV. That share is 1/ε∞, with ε∞ = 4.71 from r²SCAN's linear response for F1-1. Adding the shift gives 3.77 eV.
The density of states per eV and atom, smeared by 0.1 eV, against the energy in eV from the valence top. An orbital's share counts only what lies in the atoms' spheres. Energies with no states are left out. Columns: total, O p, Ca d, Br p, Pb s, Pb p.
-8.0: 0.17 0.02 0.00 0.00 0.09 0.00
-7.8: 0.29 0.04 0.00 0.00 0.15 0.00
-7.6: 0.32 0.04 0.00 0.00 0.17 0.00
-7.4: 0.34 0.05 0.00 0.00 0.18 0.00
-7.2: 0.28 0.03 0.00 0.00 0.14 0.00
-7.0: 0.20 0.02 0.00 0.00 0.10 0.00
-6.8: 0.34 0.04 0.00 0.00 0.18 0.00
-6.6: 0.36 0.04 0.00 0.00 0.19 0.00
-6.4: 0.29 0.03 0.00 0.00 0.15 0.00
-6.2: 0.20 0.02 0.00 0.00 0.11 0.00
-6.0: 0.14 0.02 0.00 0.00 0.08 0.00
-5.8: 0.06 0.01 0.00 0.00 0.03 0.00
-5.6: 0.03 0.00 0.00 0.00 0.02 0.00
-4.0: 0.04 0.01 0.00 0.01 0.00 0.00
-3.8: 0.22 0.05 0.00 0.05 0.00 0.02
-3.6: 0.57 0.13 0.00 0.13 0.01 0.05
-3.4: 0.70 0.17 0.00 0.15 0.01 0.06
-3.2: 0.84 0.22 0.00 0.19 0.01 0.06
-3.0: 0.82 0.21 0.00 0.19 0.01 0.05
-2.8: 0.90 0.26 0.00 0.21 0.01 0.05
-2.6: 1.00 0.32 0.01 0.21 0.01 0.06
-2.4: 1.07 0.36 0.01 0.23 0.02 0.05
-2.2: 1.09 0.39 0.01 0.23 0.02 0.05
-2.0: 1.11 0.43 0.01 0.21 0.02 0.04
-1.8: 1.11 0.49 0.01 0.18 0.02 0.04
-1.6: 1.11 0.53 0.01 0.15 0.02 0.04
-1.4: 1.05 0.55 0.01 0.10 0.02 0.04
-1.2: 0.91 0.50 0.01 0.06 0.03 0.03
-1.0: 1.00 0.55 0.01 0.05 0.04 0.04
-0.8: 0.80 0.43 0.01 0.04 0.05 0.04
-0.6: 0.62 0.34 0.00 0.03 0.04 0.03
-0.4: 0.59 0.30 0.00 0.03 0.06 0.04
-0.2: 0.45 0.23 0.00 0.02 0.06 0.03
0.0: 0.15 0.08 0.00 0.01 0.02 0.01
0.2: 0.01 0.00 0.00 0.00 0.00 0.00
2.4: 0.05 0.00 0.00 0.00 0.00 0.01
2.6: 0.17 0.02 0.00 0.01 0.00 0.04
2.8: 0.27 0.03 0.00 0.01 0.01 0.06
3.0: 0.33 0.03 0.00 0.01 0.01 0.08
3.2: 0.33 0.03 0.00 0.01 0.01 0.07
3.4: 0.37 0.03 0.00 0.01 0.01 0.08
3.6: 0.46 0.04 0.00 0.02 0.01 0.11
3.8: 0.48 0.04 0.00 0.02 0.01 0.11
4.0: 0.51 0.04 0.01 0.02 0.02 0.11
4.2: 0.41 0.04 0.01 0.01 0.02 0.09
4.4: 0.40 0.04 0.01 0.01 0.01 0.08
4.6: 0.50 0.05 0.01 0.01 0.02 0.10
4.8: 0.47 0.05 0.01 0.01 0.02 0.09
5.0: 0.45 0.04 0.01 0.01 0.01 0.09
5.2: 0.47 0.04 0.01 0.01 0.01 0.09
5.4: 0.53 0.05 0.02 0.01 0.01 0.09
5.6: 0.57 0.05 0.02 0.01 0.01 0.09
5.8: 0.61 0.05 0.03 0.01 0.01 0.09
6.0: 0.54 0.05 0.03 0.01 0.01 0.08
6.2: 0.67 0.05 0.06 0.01 0.01 0.09
6.4: 0.69 0.05 0.07 0.01 0.01 0.09
6.6: 0.66 0.05 0.09 0.01 0.01 0.08
6.8: 0.61 0.04 0.10 0.01 0.01 0.07

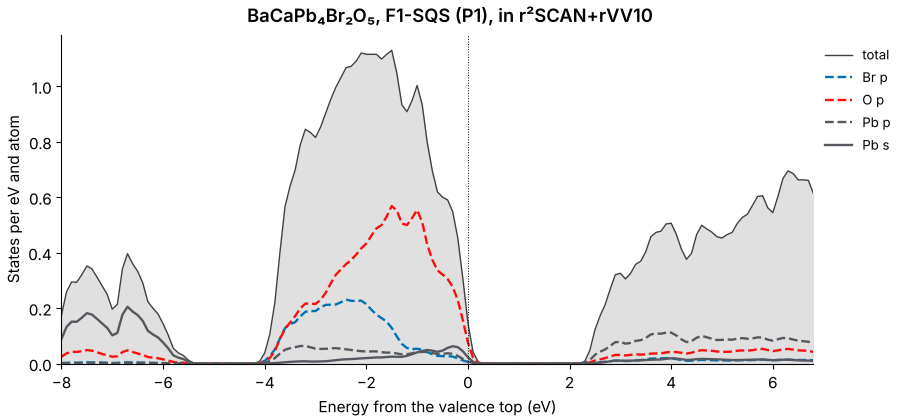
Density of states of F1-SQS, smeared by 0.1 eV. The gap on the k-mesh is 2.50 eV. The valence top has most weight on O p, and the conduction bottom on Pb p. No bands along a path were calculated for this cell of 52 atoms.

F3-1, one ordering of polymorph F3, has 52 atoms in the cell that was calculated.
Its relaxation, from the learned potential's structure, with the volume in Å³/atom, the pressure in GPa, the largest force in eV/Å and the energy in meV/atom above the last step's:
22.538 +1.20 0.443 +2.59
22.992 +0.54 0.424 +2.76
22.686 +0.02 0.052 +0.09
22.726 -0.01 0.038 0.00
Relaxed:
P-1; a 6.920, b 12.240, c 13.962, α 91.9, β 90.9, γ 90.6
Ba 2i 0.461 0.766 0.650
Ba 2i 0.293 0.262 0.612
Ca 2i 0.168 0.765 0.910
Ca 2i 0.059 0.262 0.873
Pb 2i 0.029 0.998 0.744
Pb 2i 0.472 0.047 0.778
Pb 2i 0.762 0.980 0.990
Pb 2i 0.018 0.547 0.742
Pb 2i 0.459 0.506 0.774
Pb 2i 0.766 0.522 0.994
Pb 2i 0.266 0.970 0.492
Pb 2i 0.263 0.521 0.488
Br 2i 0.484 0.754 0.056
Br 2i 0.772 0.769 0.826
Br 2i 0.791 0.272 0.698
Br 2i 0.993 0.743 0.576
O 2i 0.981 0.118 0.969
O 2i 0.216 0.152 0.767
O 2i 0.286 0.961 0.653
O 2i 0.253 0.941 0.857
O 2i 0.037 0.622 0.994
O 2i 0.273 0.655 0.787
O 2i 0.250 0.477 0.646
O 2i 0.204 0.434 0.846
O 2i 0.458 0.118 0.504
O 2i 0.525 0.618 0.521
Ba has 6 Br/O at 2.55–3.63 Å (uncounted ones from 3.70); Ca has 6 Br/O at 2.27–3.31 Å; Pb has 3 or 4 Br/O at 2.20–3.39 Å (uncounted ones from 3.32).
By those neighbours, the Ba polyhedra share corners and edges with one another and form chains; the Ca polyhedra share corners and edges with one another and form chains; the Pb polyhedra share corners, edges and faces with one another and form chains. All the bonds between cations and anions together form a three-dimensional network.

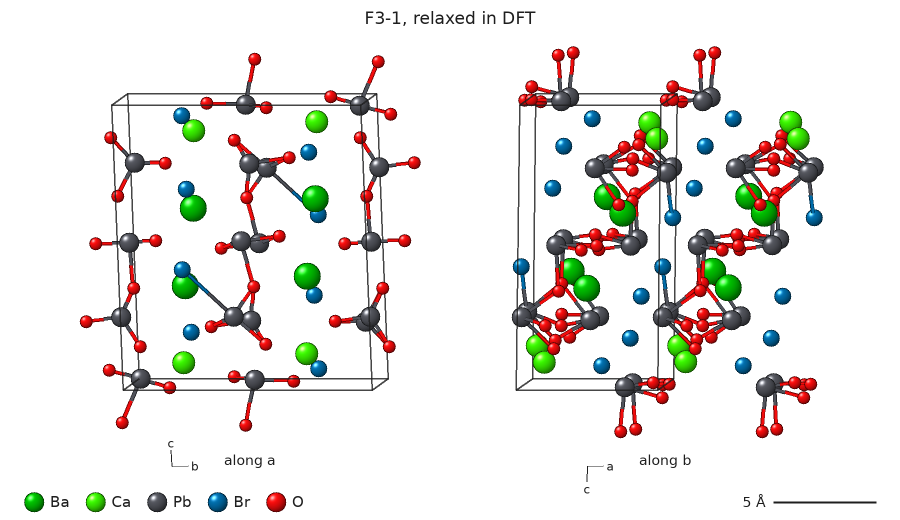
F3-1, relaxed in DFT, seen along a (left) and along b (right), with its conventional cell outlined. The bonds of Ba and Ca are left out.

Volume 22.73 Å³/atom. Energy +16.1 meV/atom above DFT's lowest, where the learned potential had +18.6 above its own lowest of these.
On the final k-mesh, 4×2×2, the largest force is 0.042 eV/Å.
The gap is 2.37 eV, and direct.
The valence top lies at k = (0.000, 0.000, 0.000) in the calculated cell's axes, and is, by the weights at the k-mesh's own edge, 58% O p, 26% Pb s, 9% Pb p and 4% Br p. Its inverse masses along x, y and z are 1.23, 0.18 and 0.77 per electron mass.
The conduction bottom lies at k = (0.000, 0.000, 0.000) in the calculated cell's axes, and is, by the weights at the k-mesh's own edge, 50% Pb p, 22% O p, 6% O s, 5% Pb s and 5% Br s. Its inverse masses along x, y and z are 1.53, 1.88 and 1.62 per electron mass.
The relaxation and the bands in r²SCAN+rVV10 took 7592 s on 16 CPU cores (AMD EPYC).
In our DFT code, on that code's own k-mesh, r²SCAN without rVV10 gives a gap of 2.42 eV and the hybrid with 21.2% exact exchange 3.58 eV. That share is 1/ε∞, with ε∞ = 4.71 from r²SCAN's linear response for F1-1, since this one's own ε∞ wasn't calculated. Adding the shift gives 3.53 eV.
The density of states per eV and atom, smeared by 0.1 eV, against the energy in eV from the valence top. An orbital's share counts only what lies in the atoms' spheres. Energies with no states are left out. Columns: total, O p, Ca d, Br p, Ba d, Pb s, Pb p.
-8.0: 0.19 0.02 0.00 0.00 0.00 0.10 0.00
-7.8: 0.37 0.05 0.00 0.00 0.00 0.19 0.00
-7.6: 0.28 0.04 0.00 0.00 0.00 0.14 0.00
-7.4: 0.48 0.07 0.00 0.00 0.00 0.24 0.00
-7.2: 0.38 0.05 0.00 0.00 0.00 0.20 0.00
-7.0: 0.47 0.06 0.00 0.00 0.00 0.25 0.00
-6.8: 0.28 0.04 0.00 0.00 0.00 0.14 0.00
-6.6: 0.25 0.03 0.00 0.00 0.00 0.13 0.00
-6.4: 0.16 0.02 0.00 0.00 0.00 0.08 0.00
-6.2: 0.17 0.02 0.00 0.00 0.00 0.09 0.00
-6.0: 0.02 0.00 0.00 0.00 0.00 0.01 0.00
-4.0: 0.03 0.01 0.00 0.00 0.00 0.00 0.00
-3.8: 0.27 0.09 0.00 0.02 0.00 0.00 0.03
-3.6: 0.62 0.22 0.00 0.06 0.00 0.01 0.06
-3.4: 0.76 0.27 0.00 0.08 0.00 0.01 0.07
-3.2: 0.97 0.35 0.00 0.11 0.00 0.01 0.08
-3.0: 1.08 0.41 0.01 0.13 0.00 0.01 0.08
-2.8: 0.94 0.36 0.01 0.12 0.00 0.01 0.06
-2.6: 0.77 0.28 0.00 0.14 0.00 0.01 0.05
-2.4: 0.85 0.27 0.01 0.20 0.00 0.01 0.04
-2.2: 1.05 0.33 0.01 0.26 0.00 0.01 0.04
-2.0: 1.21 0.43 0.01 0.28 0.00 0.02 0.04
-1.8: 1.37 0.59 0.01 0.24 0.00 0.02 0.04
-1.6: 1.44 0.67 0.01 0.22 0.00 0.03 0.04
-1.4: 1.33 0.64 0.01 0.19 0.00 0.04 0.04
-1.2: 1.16 0.53 0.00 0.20 0.00 0.04 0.03
-1.0: 0.87 0.42 0.00 0.11 0.00 0.05 0.03
-0.8: 0.54 0.24 0.00 0.06 0.00 0.06 0.04
-0.6: 0.43 0.19 0.00 0.03 0.00 0.06 0.03
-0.4: 0.23 0.10 0.00 0.01 0.00 0.04 0.02
-0.2: 0.20 0.09 0.00 0.01 0.00 0.04 0.02
0.0: 0.05 0.02 0.00 0.00 0.00 0.01 0.00
2.4: 0.02 0.00 0.00 0.00 0.00 0.00 0.01
2.6: 0.16 0.02 0.00 0.00 0.00 0.01 0.04
2.8: 0.25 0.03 0.00 0.00 0.00 0.01 0.06
3.0: 0.29 0.04 0.00 0.00 0.00 0.01 0.06
3.2: 0.40 0.04 0.00 0.01 0.00 0.01 0.09
3.4: 0.43 0.04 0.00 0.01 0.00 0.02 0.10
3.6: 0.48 0.05 0.00 0.01 0.01 0.02 0.11
3.8: 0.43 0.04 0.00 0.01 0.01 0.02 0.10
4.0: 0.40 0.04 0.01 0.01 0.01 0.01 0.09
4.2: 0.40 0.04 0.01 0.01 0.01 0.01 0.09
4.4: 0.40 0.04 0.01 0.01 0.01 0.01 0.09
4.6: 0.33 0.04 0.01 0.01 0.01 0.01 0.08
4.8: 0.37 0.04 0.01 0.01 0.01 0.01 0.09
5.0: 0.41 0.04 0.01 0.01 0.01 0.01 0.09
5.2: 0.45 0.04 0.02 0.01 0.01 0.01 0.10
5.4: 0.50 0.05 0.03 0.01 0.02 0.01 0.09
5.6: 0.68 0.06 0.05 0.01 0.04 0.02 0.11
5.8: 0.69 0.05 0.08 0.01 0.05 0.01 0.09
6.0: 0.73 0.05 0.10 0.02 0.05 0.01 0.09
6.2: 0.77 0.05 0.13 0.02 0.05 0.01 0.09
6.4: 0.77 0.05 0.15 0.01 0.05 0.01 0.09
6.6: 0.72 0.05 0.16 0.01 0.04 0.01 0.08

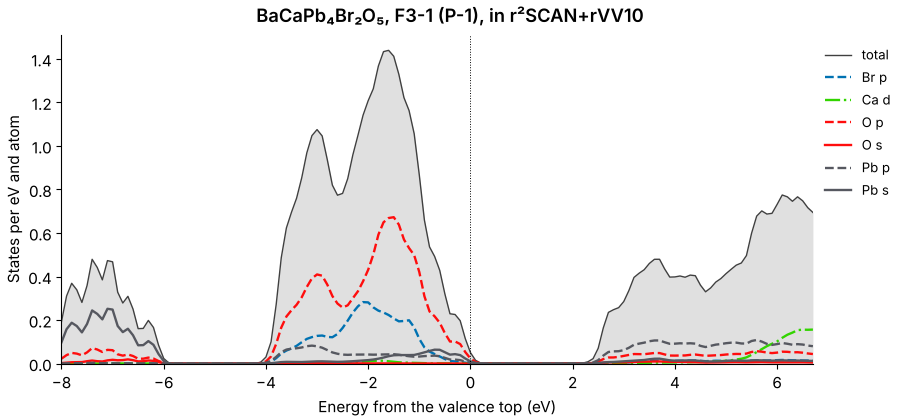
Density of states of F3-1, smeared by 0.1 eV. The gap on the k-mesh is 2.37 eV. The valence top has most weight on O p, and the conduction bottom on Pb p. No bands along a path were calculated for this cell of 52 atoms.

F3-10, an ordering of polymorph F3, has 52 atoms in the cell that was calculated.
Its relaxation, from the learned potential's structure, with the volume in Å³/atom, the pressure in GPa, the largest force in eV/Å and the energy in meV/atom above the last step's:
22.493 +1.22 0.441 +2.54
22.945 +0.58 0.424 +2.75
22.735 -0.07 0.115 +0.26
22.719 -0.09 0.139 +0.23
22.732 -0.01 0.046 +0.07
22.716 +0.02 0.048 +0.03
22.710 -0.01 0.035 0.00
Relaxed:
P1; a 6.920, b 12.300, c 13.881, α 91.5, β 90.7, γ 90.7
Ba 0.657 0.017 0.061
Ba 0.204 0.518 0.284
Ba 0.477 0.508 0.016
Ba 0.893 0.982 0.801
Ca 0.357 0.014 0.329
Ca 0.116 0.990 0.548
Ca 0.754 0.484 0.775
Ca 0.025 0.483 0.523
Pb 0.225 0.240 0.152
Pb 0.661 0.296 0.192
Pb 0.956 0.230 0.407
Pb 0.433 0.266 0.430
Pb 0.211 0.803 0.157
Pb 0.649 0.759 0.193
Pb 0.954 0.773 0.422
Pb 0.426 0.736 0.436
Pb 0.710 0.211 0.646
Pb 0.157 0.253 0.670
Pb 0.450 0.219 0.899
Pb 0.915 0.285 0.917
Pb 0.721 0.732 0.662
Pb 0.169 0.701 0.674
Pb 0.444 0.767 0.903
Pb 0.916 0.723 0.930
Br 0.681 0.007 0.471
Br 0.964 0.016 0.241
Br 0.726 0.498 0.363
Br 0.934 0.509 0.093
Br 0.178 0.992 0.992
Br 0.391 0.973 0.717
Br 0.165 0.512 0.844
Br 0.452 0.474 0.613
O 0.179 0.367 0.404
O 0.406 0.397 0.172
O 0.485 0.209 0.062
O 0.435 0.191 0.272
O 0.211 0.131 0.452
O 0.225 0.876 0.421
O 0.463 0.911 0.197
O 0.442 0.719 0.065
O 0.396 0.702 0.275
O 0.156 0.636 0.451
O 0.637 0.370 0.899
O 0.928 0.304 0.558
O 0.967 0.103 0.657
O 0.903 0.309 0.757
O 0.726 0.135 0.899
O 0.702 0.865 0.935
O 0.967 0.815 0.581
O 0.908 0.586 0.649
O 0.953 0.773 0.777
O 0.659 0.628 0.875
Ba has 6 or 7 Br/O at 2.53–3.65 Å (uncounted ones from 3.68); Ca has 6 Br/O at 2.29–3.20 Å; Pb has 3 to 5 Br/O at 2.18–3.35 Å (uncounted ones from 3.18).
By those neighbours, the Ba polyhedra share corners and edges with one another and form chains; the Ca polyhedra share corners and edges with one another and form chains; the Pb polyhedra share corners, edges and faces with one another and form chains. All the bonds between cations and anions together form a three-dimensional network.

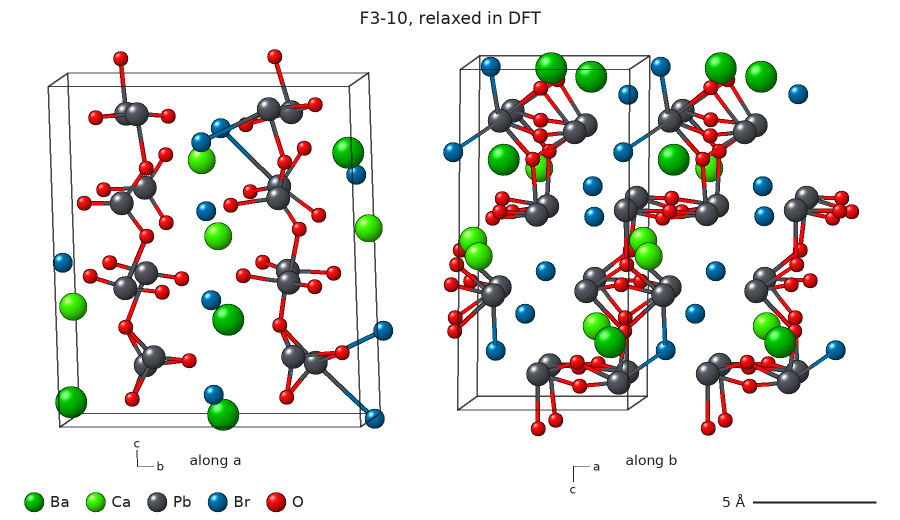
F3-10, relaxed in DFT, seen along a (left) and along b (right), with its conventional cell outlined. The bonds of Ba and Ca are left out.

Volume 22.71 Å³/atom. Energy +21.1 meV/atom above DFT's lowest, where the learned potential had +23.4 above its own lowest of these.
On the final k-mesh, 4×2×2, the largest force is 0.039 eV/Å.
The gap is 2.41 eV, and direct.
The valence top lies at k = (0.000, 0.000, 0.000) in the calculated cell's axes, and is, by the weights at the k-mesh's own edge, 59% O p, 26% Pb s, 9% Pb p and 4% Br p. Its inverse masses along x, y and z are 1.09, 0.19 and 0.72 per electron mass.
The conduction bottom lies at k = (0.000, 0.000, 0.000) in the calculated cell's axes, and is, by the weights at the k-mesh's own edge, 52% Pb p, 20% O p, 6% Br s, 6% O s and 4% Pb s. Its inverse masses along x, y and z are 1.60, 2.21 and 1.69 per electron mass.
The relaxation and the bands in r²SCAN+rVV10 took 9133 s on 16 CPU cores (AMD EPYC).
In our DFT code, on that code's own k-mesh, r²SCAN without rVV10 gives a gap of 2.46 eV and the hybrid with 21.2% exact exchange 3.62 eV. That share is 1/ε∞, with ε∞ = 4.71 from r²SCAN's linear response for F1-1, since this one's own ε∞ wasn't calculated. Adding the shift gives 3.57 eV.
The density of states per eV and atom, smeared by 0.1 eV, against the energy in eV from the valence top. An orbital's share counts only what lies in the atoms' spheres. Energies with no states are left out. Columns: total, O p, Ca d, Br p, Pb s, Pb p.
-8.0: 0.15 0.02 0.00 0.00 0.08 0.00
-7.8: 0.37 0.05 0.00 0.00 0.19 0.00
-7.6: 0.28 0.04 0.00 0.00 0.14 0.00
-7.4: 0.48 0.07 0.00 0.00 0.24 0.00
-7.2: 0.38 0.05 0.00 0.00 0.20 0.00
-7.0: 0.51 0.07 0.00 0.00 0.27 0.00
-6.8: 0.24 0.03 0.00 0.00 0.12 0.00
-6.6: 0.27 0.04 0.00 0.00 0.14 0.00
-6.4: 0.27 0.04 0.00 0.00 0.14 0.00
-6.2: 0.13 0.02 0.00 0.00 0.07 0.00
-6.0: 0.01 0.00 0.00 0.00 0.00 0.00
-4.0: 0.02 0.01 0.00 0.00 0.00 0.00
-3.8: 0.20 0.07 0.00 0.02 0.00 0.02
-3.6: 0.63 0.22 0.00 0.06 0.01 0.07
-3.4: 0.78 0.28 0.00 0.08 0.01 0.07
-3.2: 0.93 0.34 0.00 0.11 0.01 0.08
-3.0: 1.03 0.38 0.00 0.13 0.01 0.08
-2.8: 0.92 0.35 0.00 0.13 0.01 0.06
-2.6: 0.81 0.29 0.00 0.14 0.01 0.05
-2.4: 0.87 0.28 0.00 0.20 0.01 0.04
-2.2: 1.04 0.33 0.01 0.26 0.01 0.04
-2.0: 1.20 0.43 0.01 0.27 0.02 0.04
-1.8: 1.34 0.57 0.01 0.24 0.02 0.04
-1.6: 1.43 0.67 0.01 0.22 0.03 0.04
-1.4: 1.31 0.63 0.01 0.18 0.04 0.04
-1.2: 1.18 0.56 0.00 0.18 0.04 0.04
-1.0: 0.95 0.44 0.00 0.15 0.05 0.03
-0.8: 0.54 0.23 0.00 0.06 0.06 0.03
-0.6: 0.42 0.18 0.00 0.04 0.06 0.03
-0.4: 0.27 0.12 0.00 0.02 0.05 0.02
-0.2: 0.22 0.10 0.00 0.01 0.04 0.02
0.0: 0.05 0.03 0.00 0.00 0.01 0.00
2.4: 0.01 0.00 0.00 0.00 0.00 0.00
2.6: 0.12 0.01 0.00 0.00 0.00 0.03
2.8: 0.28 0.03 0.00 0.00 0.01 0.06
3.0: 0.28 0.03 0.00 0.00 0.01 0.06
3.2: 0.37 0.04 0.00 0.01 0.01 0.08
3.4: 0.40 0.04 0.00 0.01 0.02 0.09
3.6: 0.45 0.05 0.00 0.01 0.02 0.10
3.8: 0.44 0.04 0.01 0.01 0.02 0.10
4.0: 0.43 0.04 0.01 0.01 0.02 0.10
4.2: 0.45 0.04 0.01 0.02 0.02 0.10
4.4: 0.42 0.04 0.01 0.01 0.01 0.10
4.6: 0.34 0.04 0.01 0.01 0.01 0.08
4.8: 0.35 0.04 0.01 0.01 0.01 0.08
5.0: 0.42 0.04 0.01 0.01 0.01 0.09
5.2: 0.47 0.05 0.02 0.01 0.01 0.10
5.4: 0.55 0.05 0.03 0.01 0.01 0.10
5.6: 0.66 0.06 0.06 0.01 0.01 0.10
5.8: 0.64 0.05 0.08 0.01 0.01 0.09
6.0: 0.72 0.05 0.12 0.01 0.02 0.09
6.2: 0.73 0.05 0.14 0.01 0.01 0.09
6.4: 0.77 0.05 0.17 0.01 0.01 0.09
6.6: 0.72 0.05 0.17 0.01 0.01 0.08
6.8: 0.67 0.04 0.16 0.01 0.01 0.08

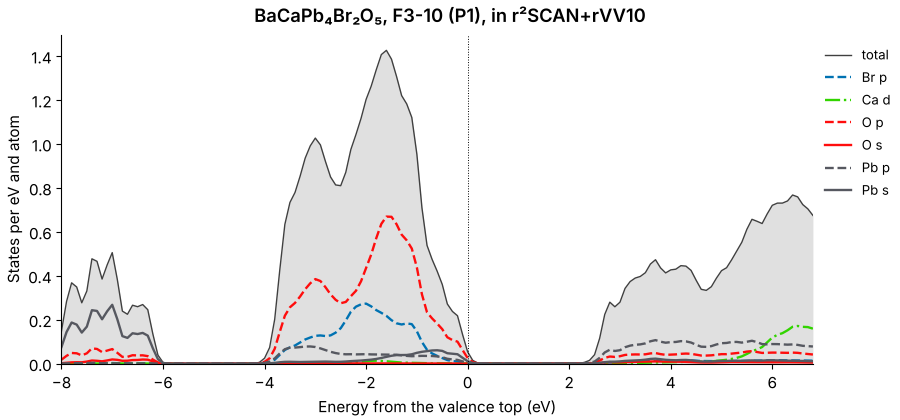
Density of states of F3-10, smeared by 0.1 eV. The gap on the k-mesh is 2.41 eV. The valence top has most weight on O p, and the conduction bottom on Pb p. No bands along a path were calculated for this cell of 52 atoms.

F3-29, an ordering of polymorph F3, has 52 atoms in the cell that was calculated.
Its relaxation, from the learned potential's structure, with the volume in Å³/atom, the pressure in GPa, the largest force in eV/Å and the energy in meV/atom above the last step's:
23.375 +0.93 1.906 +63.02
23.008 +1.34 1.910 +59.33
22.839 +1.17 1.666 +39.15
22.737 +1.03 1.426 +26.89
22.683 +0.86 1.159 +16.48
22.640 +0.64 0.829 +8.08
22.613 +0.40 0.509 +4.15
22.674 +0.19 0.371 +2.22
22.796 -0.06 0.796 +3.04
22.821 +0.03 0.814 +2.56
22.739 +0.07 0.296 +1.13
22.805 -0.08 0.487 +1.91
22.770 -0.03 0.161 +0.43
22.770 -0.05 0.557 +1.19
22.730 +0.04 0.160 +0.35
22.740 -0.04 0.232 +0.36
22.718 +0.02 0.162 +0.67
22.743 0.00 0.136 +0.21
22.748 0.00 0.088 +0.16
22.740 -0.03 0.073 +0.09
22.736 +0.03 0.076 +0.03
22.740 +0.02 0.083 +0.03
22.752 +0.01 0.030 0.00
Relaxed:
P1; a 6.928, b 12.218, c 13.977, α 90.0, β 90.5, γ 90.0
Ba 0.608 0.005 0.673
Ba 0.325 0.019 0.948
Ba 0.800 0.519 0.716
Ba 0.517 0.506 0.991
Ca 0.149 0.980 0.194
Ca 0.883 0.985 0.437
Ca 0.242 0.485 0.227
Ca 0.978 0.480 0.471
Pb 0.767 0.248 0.849
Pb 0.334 0.303 0.805
Pb 0.040 0.229 0.585
Pb 0.567 0.271 0.561
Pb 0.793 0.803 0.860
Pb 0.360 0.749 0.815
Pb 0.042 0.776 0.578
Pb 0.574 0.721 0.563
Pb 0.285 0.205 0.339
Pb 0.837 0.239 0.327
Pb 0.552 0.221 0.102
Pb 0.084 0.276 0.087
Pb 0.288 0.739 0.338
Pb 0.841 0.705 0.325
Pb 0.559 0.771 0.104
Pb 0.085 0.730 0.079
Br 0.288 0.014 0.510
Br 0.059 0.011 0.756
Br 0.279 0.496 0.638
Br 0.067 0.511 0.908
Br 0.847 0.996 0.027
Br 0.572 0.972 0.282
Br 0.838 0.515 0.155
Br 0.551 0.471 0.383
O 0.823 0.371 0.589
O 0.594 0.404 0.833
O 0.507 0.211 0.938
O 0.564 0.210 0.722
O 0.788 0.134 0.530
O 0.767 0.868 0.559
O 0.534 0.904 0.832
O 0.562 0.710 0.943
O 0.619 0.711 0.727
O 0.848 0.630 0.549
O 0.358 0.368 0.105
O 0.070 0.296 0.436
O 0.032 0.089 0.317
O 0.083 0.310 0.242
O 0.278 0.130 0.115
O 0.303 0.871 0.076
O 0.042 0.811 0.422
O 0.093 0.589 0.348
O 0.055 0.796 0.229
O 0.338 0.634 0.134
Ba has 6 Br/O at 2.54–3.51 Å; Ca has 6 Br/O at 2.31–3.20 Å; Pb has 3 or 4 Br/O at 2.19–3.33 Å (uncounted ones from 3.14).
By those neighbours, the Ba polyhedra share corners with one another and form chains; the Ca polyhedra share corners with one another and form chains; the Pb polyhedra share corners, edges and faces with one another and form chains. All the bonds between cations and anions together form a three-dimensional network.

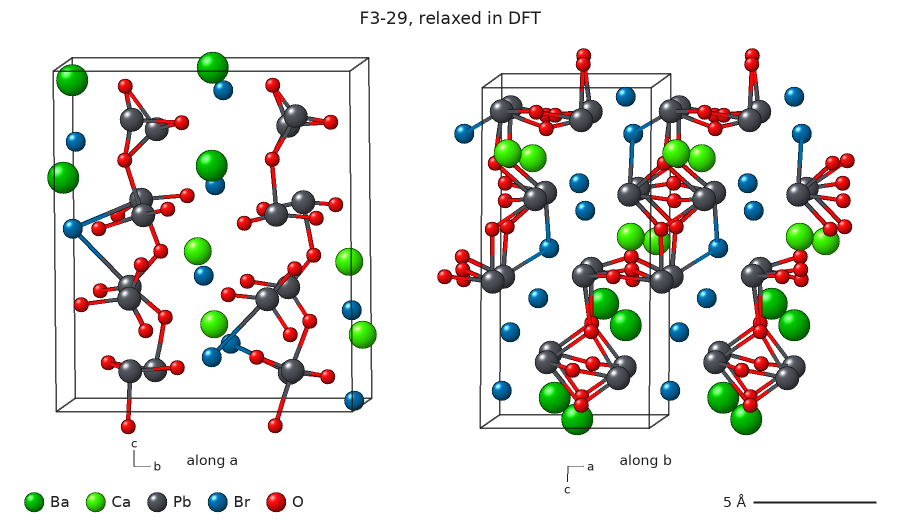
F3-29, relaxed in DFT, seen along a (left) and along b (right), with its conventional cell outlined. The bonds of Ba and Ca are left out.

Volume 22.75 Å³/atom. Energy +24.5 meV/atom above DFT's lowest, where the learned potential had +26.8 above its own lowest of these.
On the final k-mesh, 4×2×2, the largest force is 0.052 eV/Å.
The gap is 2.43 eV, and direct.
The valence top lies at k = (0.000, 0.000, 0.000) in the calculated cell's axes, and is, by the weights at the k-mesh's own edge, 59% O p, 26% Pb s, 8% Pb p and 4% Br p. Its inverse masses along x, y and z are 1.13, 0.19 and 0.87 per electron mass.
The conduction bottom lies at k = (0.000, 0.000, 0.000) in the calculated cell's axes, and is, by the weights at the k-mesh's own edge, 53% Pb p, 19% O p, 7% Br s, 6% O s and 4% Pb d. Its inverse masses along x, y and z are 1.57, 2.30 and 1.77 per electron mass.
The relaxation and the bands in r²SCAN+rVV10 took 25529 s on 16 CPU cores (Intel(R) Xeon(R) Processor).
In our DFT code, on that code's own k-mesh, r²SCAN without rVV10 gives a gap of 2.48 eV and the hybrid with 21.2% exact exchange 3.65 eV. That share is 1/ε∞, with ε∞ = 4.71 from r²SCAN's linear response for F1-1, since this one's own ε∞ wasn't calculated. Adding the shift gives 3.59 eV.
The density of states per eV and atom, smeared by 0.1 eV, against the energy in eV from the valence top. An orbital's share counts only what lies in the atoms' spheres. Energies with no states are left out. Columns: total, Pb s, Pb p, O p, Br p, Ca d.
-8.0: 0.12 0.06 0.00 0.01 0.00 0.00
-7.8: 0.38 0.19 0.00 0.05 0.00 0.00
-7.6: 0.29 0.15 0.00 0.04 0.00 0.00
-7.4: 0.48 0.25 0.00 0.07 0.00 0.00
-7.2: 0.38 0.20 0.00 0.05 0.00 0.00
-7.0: 0.54 0.29 0.00 0.07 0.00 0.00
-6.8: 0.23 0.12 0.00 0.03 0.00 0.00
-6.6: 0.27 0.14 0.00 0.04 0.00 0.00
-6.4: 0.31 0.16 0.00 0.04 0.00 0.00
-6.2: 0.08 0.04 0.00 0.01 0.00 0.00
-4.0: 0.02 0.00 0.00 0.01 0.00 0.00
-3.8: 0.19 0.00 0.02 0.06 0.02 0.00
-3.6: 0.63 0.01 0.07 0.22 0.06 0.00
-3.4: 0.79 0.01 0.07 0.28 0.08 0.00
-3.2: 0.91 0.01 0.08 0.33 0.11 0.00
-3.0: 1.01 0.01 0.07 0.37 0.13 0.00
-2.8: 0.95 0.01 0.06 0.35 0.13 0.00
-2.6: 0.84 0.01 0.05 0.30 0.15 0.00
-2.4: 0.90 0.01 0.04 0.29 0.20 0.01
-2.2: 1.08 0.01 0.04 0.35 0.27 0.01
-2.0: 1.23 0.02 0.04 0.46 0.26 0.01
-1.8: 1.28 0.02 0.04 0.54 0.24 0.01
-1.6: 1.37 0.03 0.04 0.63 0.21 0.01
-1.4: 1.20 0.04 0.04 0.58 0.17 0.01
-1.2: 1.25 0.04 0.04 0.62 0.17 0.00
-1.0: 1.00 0.05 0.04 0.47 0.14 0.00
-0.8: 0.55 0.06 0.04 0.23 0.07 0.00
-0.6: 0.40 0.06 0.03 0.17 0.04 0.00
-0.4: 0.27 0.05 0.02 0.12 0.02 0.00
-0.2: 0.22 0.04 0.02 0.10 0.01 0.00
0.0: 0.05 0.01 0.00 0.02 0.00 0.00
2.4: 0.01 0.00 0.00 0.00 0.00 0.00
2.6: 0.11 0.00 0.03 0.01 0.00 0.00
2.8: 0.28 0.01 0.06 0.03 0.01 0.00
3.0: 0.26 0.01 0.06 0.03 0.01 0.00
3.2: 0.43 0.02 0.09 0.05 0.01 0.00
3.4: 0.37 0.01 0.08 0.04 0.01 0.00
3.6: 0.47 0.02 0.10 0.05 0.01 0.01
3.8: 0.44 0.02 0.10 0.04 0.01 0.01
4.0: 0.42 0.02 0.09 0.04 0.01 0.01
4.2: 0.49 0.02 0.11 0.05 0.02 0.01
4.4: 0.37 0.01 0.09 0.04 0.01 0.01
4.6: 0.34 0.01 0.08 0.04 0.01 0.01
4.8: 0.35 0.01 0.08 0.04 0.01 0.01
5.0: 0.45 0.01 0.10 0.05 0.01 0.02
5.2: 0.48 0.01 0.10 0.05 0.01 0.02
5.4: 0.58 0.01 0.10 0.06 0.01 0.03
5.6: 0.65 0.01 0.10 0.06 0.01 0.05
5.8: 0.66 0.01 0.09 0.05 0.01 0.08
6.0: 0.67 0.01 0.08 0.05 0.01 0.11
6.2: 0.78 0.01 0.09 0.05 0.02 0.16
6.4: 0.74 0.01 0.09 0.05 0.01 0.16
6.6: 0.71 0.01 0.08 0.04 0.01 0.17

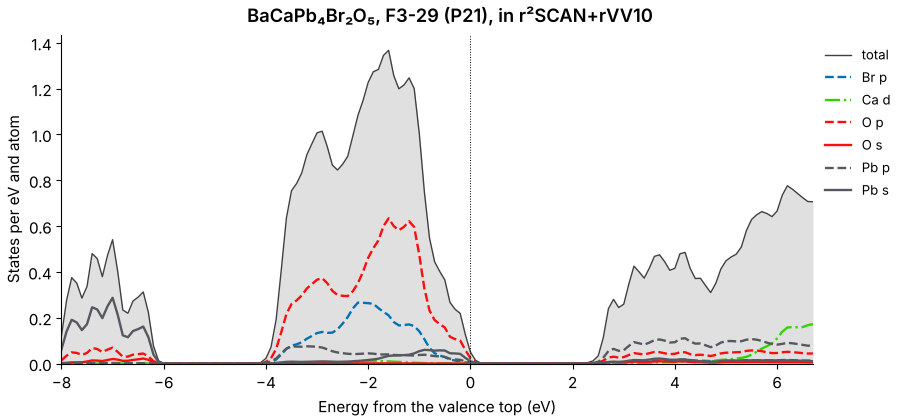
Density of states of F3-29, smeared by 0.1 eV. The gap on the k-mesh is 2.43 eV. The valence top has most weight on O p, and the conduction bottom on Pb p. No bands along a path were calculated for this cell of 52 atoms.

F3-6, an ordering of polymorph F3, has 52 atoms in the cell that was calculated.
Its relaxation, from the learned potential's structure, with the volume in Å³/atom, the pressure in GPa, the largest force in eV/Å and the energy in meV/atom above the last step's:
22.495 +1.22 0.444 +2.54
22.947 +0.57 0.474 +3.11
22.747 +0.08 0.204 +0.56
22.658 -0.09 0.165 +0.50
22.724 -0.05 0.087 +0.13
22.708 +0.06 0.072 +0.10
22.694 0.00 0.008 0.00
Relaxed:
P1; a 6.910, b 12.349, c 13.832, α 89.9, β 89.2, γ 89.6
Ba 0.377 0.975 0.704
Ba 0.889 0.014 0.182
Ba 0.165 0.013 0.450
Ba 0.721 0.519 0.224
Ca 0.621 0.994 0.948
Ca 0.264 0.484 0.720
Ca 0.517 0.487 0.979
Ca 0.014 0.510 0.494
Pb 0.220 0.730 0.837
Pb 0.670 0.698 0.820
Pb 0.940 0.755 0.594
Pb 0.417 0.717 0.565
Pb 0.214 0.216 0.847
Pb 0.662 0.254 0.830
Pb 0.945 0.230 0.599
Pb 0.414 0.277 0.581
Pb 0.713 0.793 0.353
Pb 0.150 0.740 0.314
Pb 0.450 0.781 0.075
Pb 0.920 0.727 0.061
Pb 0.724 0.259 0.357
Pb 0.162 0.303 0.319
Pb 0.457 0.238 0.090
Pb 0.933 0.276 0.066
Br 0.660 0.994 0.511
Br 0.886 0.965 0.778
Br 0.685 0.504 0.636
Br 0.957 0.477 0.881
Br 0.197 0.014 0.007
Br 0.428 0.015 0.255
Br 0.214 0.499 0.141
Br 0.406 0.511 0.402
O 0.162 0.619 0.616
O 0.414 0.584 0.846
O 0.466 0.813 0.915
O 0.449 0.767 0.719
O 0.194 0.854 0.564
O 0.216 0.136 0.611
O 0.477 0.108 0.836
O 0.425 0.309 0.939
O 0.409 0.314 0.739
O 0.141 0.374 0.590
O 0.646 0.635 0.054
O 0.935 0.687 0.435
O 0.971 0.894 0.332
O 0.892 0.707 0.223
O 0.725 0.874 0.069
O 0.712 0.141 0.040
O 0.980 0.201 0.437
O 0.912 0.411 0.360
O 0.928 0.224 0.227
O 0.675 0.376 0.094
Ba has 6 or 7 Br/O at 2.53–3.59 Å (uncounted ones from 3.60); Ca has 6 Br/O at 2.30–3.31 Å; Pb has 3 or 4 Br/O at 2.18–3.35 Å (uncounted ones from 3.24).
By those neighbours, the Ba polyhedra share corners and faces with one another and form isolated groups and chains; the Ca polyhedra share corners and edges with one another and form isolated groups and chains; the Pb polyhedra share corners, edges and faces with one another and form chains. All the bonds between cations and anions together form a three-dimensional network.

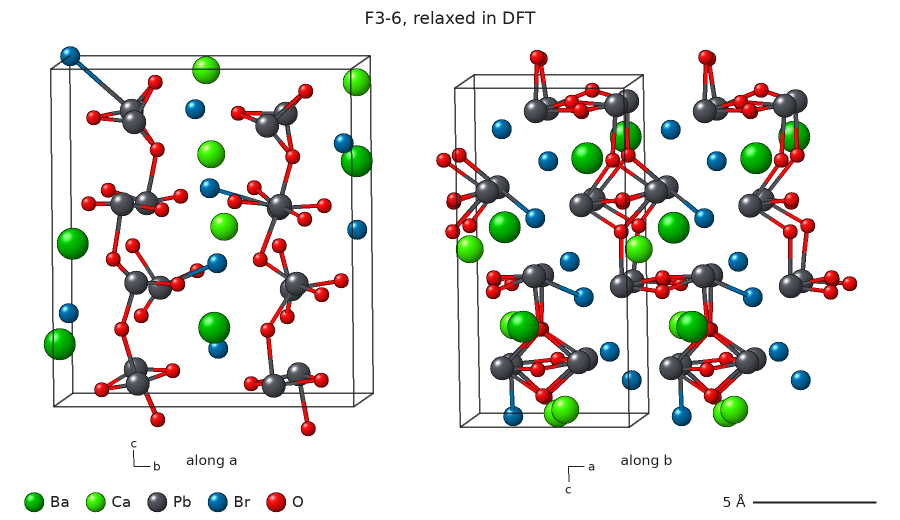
F3-6, relaxed in DFT, seen along a (left) and along b (right), with its conventional cell outlined. The bonds of Ba and Ca are left out.

Volume 22.69 Å³/atom. Energy +20.8 meV/atom above DFT's lowest, where the learned potential had +22.6 above its own lowest of these.
On the final k-mesh, 4×2×2, the largest force is 0.035 eV/Å.
The gap is 2.41 eV, and direct.
The valence top lies at k = (0.000, 0.000, 0.000) in the calculated cell's axes, and is, by the weights at the k-mesh's own edge, 59% O p, 26% Pb s, 9% Pb p and 4% Br p. Its inverse masses along x, y and z are 1.12, 0.18 and 0.74 per electron mass.
The conduction bottom lies at k = (0.000, 0.000, 0.000) in the calculated cell's axes, and is, by the weights at the k-mesh's own edge, 53% Pb p, 19% O p, 7% Br s, 6% O s and 4% Pb d. Its inverse masses along x, y and z are 1.71, 2.56 and 1.71 per electron mass.
The relaxation and the bands in r²SCAN+rVV10 took 9166 s on 16 CPU cores (AMD EPYC).
In our DFT code, on that code's own k-mesh, r²SCAN without rVV10 gives a gap of 2.46 eV and the hybrid with 21.2% exact exchange 3.63 eV. That share is 1/ε∞, with ε∞ = 4.71 from r²SCAN's linear response for F1-1, since this one's own ε∞ wasn't calculated. Adding the shift gives 3.57 eV.
The density of states per eV and atom, smeared by 0.1 eV, against the energy in eV from the valence top. An orbital's share counts only what lies in the atoms' spheres. Energies with no states are left out. Columns: total, O p, Ca d, Br p, Pb s, Pb p.
-8.0: 0.19 0.02 0.00 0.00 0.10 0.00
-7.8: 0.37 0.05 0.00 0.00 0.19 0.00
-7.6: 0.24 0.03 0.00 0.00 0.12 0.00
-7.4: 0.49 0.07 0.00 0.00 0.25 0.00
-7.2: 0.38 0.05 0.00 0.00 0.20 0.00
-7.0: 0.53 0.07 0.00 0.00 0.28 0.00
-6.8: 0.19 0.03 0.00 0.00 0.10 0.00
-6.6: 0.26 0.04 0.00 0.00 0.13 0.00
-6.4: 0.29 0.04 0.00 0.00 0.15 0.00
-6.2: 0.13 0.02 0.00 0.00 0.07 0.00
-4.0: 0.03 0.01 0.00 0.00 0.00 0.00
-3.8: 0.21 0.07 0.00 0.02 0.00 0.02
-3.6: 0.65 0.23 0.00 0.06 0.01 0.07
-3.4: 0.77 0.28 0.00 0.08 0.01 0.07
-3.2: 0.96 0.36 0.00 0.11 0.01 0.08
-3.0: 1.00 0.38 0.00 0.12 0.01 0.07
-2.8: 0.92 0.35 0.00 0.12 0.01 0.06
-2.6: 0.80 0.29 0.00 0.14 0.01 0.05
-2.4: 0.83 0.27 0.00 0.18 0.01 0.04
-2.2: 1.05 0.33 0.01 0.27 0.01 0.04
-2.0: 1.24 0.45 0.01 0.28 0.02 0.04
-1.8: 1.34 0.57 0.01 0.25 0.02 0.04
-1.6: 1.41 0.66 0.01 0.22 0.03 0.04
-1.4: 1.35 0.66 0.01 0.19 0.04 0.04
-1.2: 1.22 0.58 0.00 0.19 0.04 0.04
-1.0: 0.91 0.40 0.00 0.15 0.05 0.03
-0.8: 0.51 0.22 0.00 0.06 0.06 0.03
-0.6: 0.41 0.18 0.00 0.03 0.06 0.03
-0.4: 0.26 0.11 0.00 0.01 0.05 0.02
-0.2: 0.22 0.10 0.00 0.01 0.04 0.02
0.0: 0.05 0.02 0.00 0.00 0.01 0.00
2.4: 0.01 0.00 0.00 0.00 0.00 0.00
2.6: 0.13 0.02 0.00 0.00 0.00 0.03
2.8: 0.29 0.03 0.00 0.01 0.01 0.07
3.0: 0.26 0.03 0.00 0.00 0.01 0.06
3.2: 0.37 0.04 0.00 0.01 0.01 0.08
3.4: 0.42 0.04 0.00 0.01 0.02 0.09
3.6: 0.45 0.05 0.00 0.01 0.02 0.10
3.8: 0.44 0.04 0.01 0.01 0.02 0.10
4.0: 0.44 0.04 0.01 0.01 0.02 0.10
4.2: 0.43 0.04 0.01 0.01 0.02 0.10
4.4: 0.37 0.04 0.01 0.01 0.01 0.08
4.6: 0.37 0.04 0.01 0.01 0.01 0.08
4.8: 0.34 0.04 0.01 0.01 0.01 0.08
5.0: 0.46 0.05 0.02 0.01 0.01 0.10
5.2: 0.51 0.05 0.02 0.01 0.01 0.10
5.4: 0.54 0.05 0.03 0.01 0.01 0.09
5.6: 0.63 0.05 0.06 0.01 0.02 0.10
5.8: 0.66 0.05 0.08 0.01 0.01 0.09
6.0: 0.71 0.05 0.11 0.02 0.01 0.09
6.2: 0.70 0.05 0.13 0.01 0.01 0.08
6.4: 0.77 0.05 0.17 0.01 0.01 0.09
6.6: 0.72 0.04 0.17 0.01 0.01 0.08
6.8: 0.67 0.04 0.17 0.01 0.01 0.07

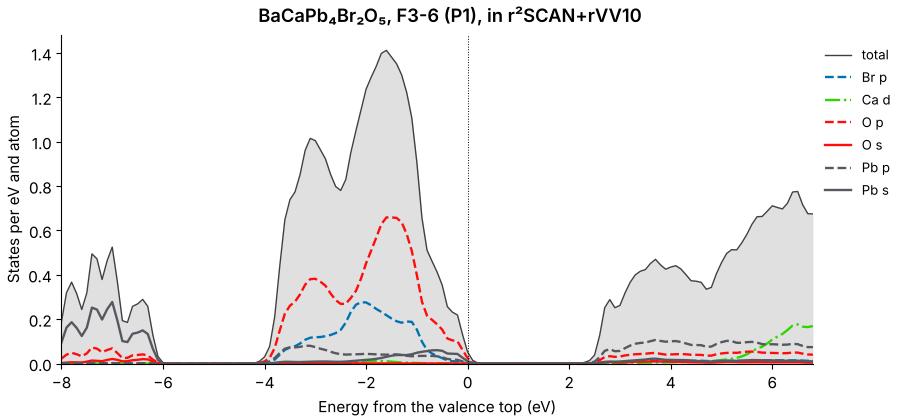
Density of states of F3-6, smeared by 0.1 eV. The gap on the k-mesh is 2.41 eV. The valence top has most weight on O p, and the conduction bottom on Pb p. No bands along a path were calculated for this cell of 52 atoms.

S12, an ordered state, has 26 atoms in the cell that was calculated.
Its relaxation, from the learned potential's structure, with the volume in Å³/atom, the pressure in GPa, the largest force in eV/Å and the energy in meV/atom above the last step's:
24.721 +0.93 0.372 +1.75
25.218 +0.51 0.377 +1.93
24.935 -0.02 0.093 +0.05
24.918 -0.01 0.024 0.00
Relaxed:
P1; a 6.016, b 8.856, c 12.927, α 90.3, β 90.0, γ 109.9
Ba 0.278 0.672 0.410
Ba 0.434 0.672 0.910
Ca 0.952 0.672 0.106
Ca 0.761 0.672 0.606
Pb 0.990 0.035 0.492
Pb 0.723 0.309 0.989
Pb 0.284 0.425 0.150
Pb 0.532 0.920 0.151
Pb 0.086 0.035 0.991
Pb 0.626 0.309 0.489
Pb 0.182 0.425 0.649
Pb 0.430 0.920 0.651
Br 0.025 0.928 0.282
Br 0.768 0.418 0.281
Br 0.944 0.927 0.782
Br 0.693 0.420 0.781
O 0.122 0.849 0.542
O 0.768 0.849 0.042
O 0.591 0.496 0.041
O 0.069 0.481 0.019
O 0.326 0.673 0.200
O 0.260 0.863 0.020
O 0.644 0.864 0.520
O 0.453 0.481 0.518
O 0.944 0.495 0.541
O 0.388 0.673 0.700
Ba has 7 Br/O at 2.67–3.55 Å; Ca has 7 Br/O at 2.33–3.13 Å; Pb has 3 Br/O at 2.15–2.90 Å.
By those neighbours, no two Ba share an anion; no two Ca share an anion; the Pb polyhedra share corners with one another and form chains. All the bonds between cations and anions together form sheets.

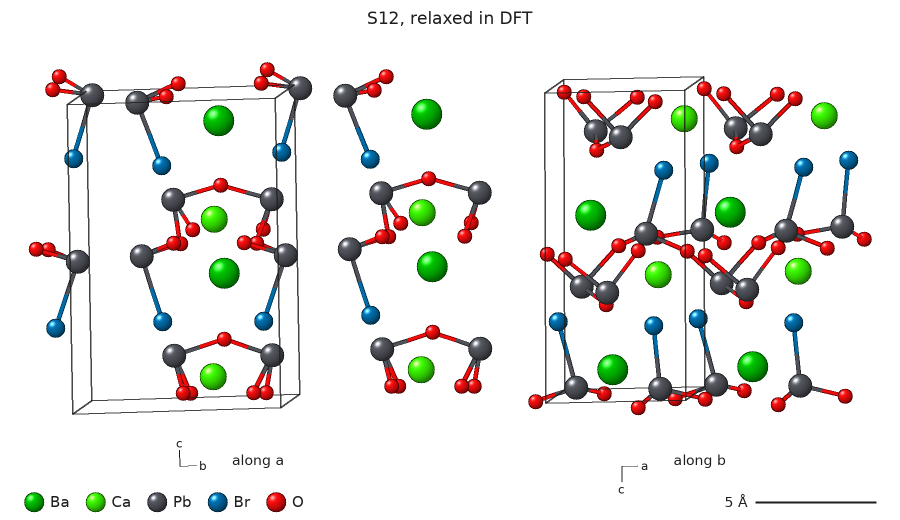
S12, relaxed in DFT, seen along a (left) and along b (right), with its conventional cell outlined. The bonds of Ba and Ca are left out.

Volume 24.92 Å³/atom. Energy +24.0 meV/atom above DFT's lowest, where the learned potential had +21.1 above its own lowest of these.
On the final k-mesh, 4×3×2, the largest force is 0.025 eV/Å.
The gap is 2.53 eV, and direct to within 0.005 eV.
The valence top lies at Γ, and is, by the weights at the k-mesh's own edge, 63% O p, 18% Pb s, 8% Pb p and 6% Br p. Its inverse masses along x, y and z are 0.09, 1.39 and 0.08 per electron mass.
The conduction bottom lies at Γ, and is, by the weights at the k-mesh's own edge, 55% Pb p, 15% Br p, 8% O p, 7% Pb s and 5% Pb d. Its inverse masses along x, y and z are 0.87, 2.44 and 0.46 per electron mass.
The relaxation and the bands in r²SCAN+rVV10 took 3500 s on 16 CPU cores (Intel(R) Xeon(R) Processor).
In our DFT code, on that code's own k-mesh, r²SCAN without rVV10 gives a gap of 2.58 eV and the hybrid with 21.2% exact exchange 3.81 eV. That share is 1/ε∞, with ε∞ = 4.71 from r²SCAN's linear response for F1-1, since this one's own ε∞ wasn't calculated. Adding the shift gives 3.76 eV.
The bands nearest the valence top, in eV from it:
Γ: -0.99 -0.97 -0.93 -0.91 -0.81 -0.68 -0.09 0.00 2.53 2.60 3.17 3.42 3.66 4.18 4.25 4.31
X: -0.88 -0.86 -0.74 -0.64 -0.47 -0.35 -0.04 -0.02 3.10 3.31 3.43 3.81 3.99 4.01 4.13 4.26
Y: -1.00 -1.00 -0.90 -0.90 -0.76 -0.76 -0.03 -0.03 2.59 2.59 3.28 3.29 3.98 3.99 4.23 4.24
Z: -0.89 -0.85 -0.82 -0.81 -0.80 -0.42 -0.39 -0.28 2.96 3.02 3.15 3.15 3.51 4.07 4.18 4.21
R_2: -0.85 -0.84 -0.69 -0.68 -0.40 -0.40 -0.04 -0.03 3.19 3.19 3.47 3.48 4.08 4.10 4.17 4.20
T_2: -0.85 -0.85 -0.84 -0.84 -0.53 -0.53 -0.34 -0.33 3.07 3.07 3.08 3.08 3.63 3.63 4.26 4.26
U_2: -0.88 -0.87 -0.74 -0.64 -0.46 -0.34 -0.05 -0.02 3.11 3.30 3.43 3.80 4.00 4.02 4.12 4.27
V_2: -0.84 -0.84 -0.69 -0.68 -0.41 -0.40 -0.04 -0.03 3.18 3.19 3.48 3.48 4.07 4.10 4.17 4.19
0.5 of the way from Γ to X: -0.91 -0.85 -0.74 -0.72 -0.65 -0.60 -0.10 -0.04 2.76 2.85 3.33 3.60 3.97 4.09 4.30 4.46
0.5 of the way from Y to Γ: -0.99 -0.98 -0.92 -0.90 -0.80 -0.70 -0.07 -0.01 2.55 2.60 3.20 3.37 3.76 4.20 4.21 4.25
0.5 of the way from Γ to Z: -0.99 -0.93 -0.91 -0.81 -0.71 -0.67 -0.17 -0.16 2.75 2.81 3.10 3.29 3.65 4.04 4.22 4.34
0.5 of the way from R_2 to Γ: -0.90 -0.84 -0.74 -0.72 -0.64 -0.60 -0.08 -0.05 2.78 2.85 3.35 3.54 4.01 4.14 4.27 4.33
0.5 of the way from Γ to T_2: -0.96 -0.92 -0.87 -0.79 -0.75 -0.68 -0.15 -0.15 2.77 2.82 3.13 3.25 3.69 4.00 4.21 4.24
0.5 of the way from U_2 to Γ: -0.91 -0.84 -0.74 -0.72 -0.65 -0.60 -0.10 -0.04 2.76 2.85 3.33 3.60 3.97 4.09 4.30 4.46
0.5 of the way from Γ to V_2: -0.90 -0.84 -0.74 -0.72 -0.64 -0.60 -0.09 -0.04 2.78 2.84 3.35 3.54 4.01 4.14 4.27 4.33
The density of states per eV and atom, smeared by 0.1 eV, against the energy in eV from the valence top. An orbital's share counts only what lies in the atoms' spheres. Energies with no states are left out. Columns: total, O p, Ca d, Br p, Pb s, Pb p.
-7.8: 0.04 0.01 0.00 0.00 0.02 0.00
-7.6: 0.28 0.04 0.00 0.00 0.14 0.00
-7.4: 0.57 0.08 0.00 0.01 0.29 0.00
-7.2: 0.50 0.06 0.00 0.01 0.25 0.00
-7.0: 0.42 0.05 0.00 0.01 0.22 0.00
-6.8: 0.24 0.03 0.00 0.00 0.12 0.00
-6.6: 0.18 0.02 0.00 0.00 0.09 0.00
-6.4: 0.15 0.02 0.00 0.00 0.07 0.00
-6.2: 0.32 0.04 0.00 0.01 0.16 0.00
-6.0: 0.20 0.02 0.00 0.00 0.10 0.00
-5.8: 0.14 0.02 0.00 0.00 0.08 0.00
-5.6: 0.04 0.00 0.00 0.00 0.02 0.00
-3.8: 0.02 0.00 0.00 0.00 0.00 0.00
-3.6: 0.19 0.04 0.00 0.05 0.00 0.02
-3.4: 0.46 0.10 0.00 0.11 0.00 0.04
-3.2: 0.71 0.19 0.00 0.14 0.01 0.06
-3.0: 1.08 0.32 0.01 0.20 0.01 0.10
-2.8: 0.82 0.25 0.00 0.15 0.01 0.06
-2.6: 0.93 0.31 0.01 0.17 0.01 0.07
-2.4: 1.10 0.34 0.01 0.24 0.01 0.06
-2.2: 1.01 0.36 0.01 0.19 0.01 0.05
-2.0: 1.08 0.39 0.01 0.22 0.02 0.05
-1.8: 1.14 0.40 0.01 0.27 0.02 0.04
-1.6: 1.18 0.50 0.01 0.22 0.02 0.04
-1.4: 1.37 0.69 0.01 0.16 0.03 0.04
-1.2: 1.30 0.72 0.01 0.11 0.03 0.04
-1.0: 1.05 0.58 0.01 0.07 0.04 0.04
-0.8: 1.01 0.56 0.01 0.05 0.05 0.05
-0.6: 0.71 0.36 0.00 0.05 0.06 0.05
-0.4: 0.25 0.11 0.00 0.02 0.03 0.02
-0.2: 0.37 0.16 0.00 0.03 0.05 0.03
0.0: 0.35 0.15 0.00 0.02 0.05 0.03
0.2: 0.02 0.01 0.00 0.00 0.00 0.00
2.4: 0.01 0.00 0.00 0.00 0.00 0.00
2.6: 0.07 0.00 0.00 0.00 0.00 0.02
2.8: 0.22 0.02 0.00 0.01 0.01 0.05
3.0: 0.28 0.03 0.00 0.01 0.01 0.06
3.2: 0.40 0.05 0.00 0.01 0.01 0.08
3.4: 0.38 0.05 0.00 0.01 0.01 0.08
3.6: 0.20 0.02 0.00 0.01 0.01 0.05
3.8: 0.19 0.02 0.00 0.01 0.01 0.04
4.0: 0.40 0.04 0.00 0.01 0.02 0.08
4.2: 0.58 0.06 0.01 0.01 0.04 0.10
4.4: 0.35 0.03 0.00 0.01 0.02 0.06
4.6: 0.32 0.02 0.00 0.01 0.01 0.07
4.8: 0.35 0.02 0.01 0.01 0.01 0.08
5.0: 0.51 0.03 0.01 0.01 0.01 0.12
5.2: 0.54 0.04 0.01 0.01 0.01 0.12
5.4: 0.58 0.04 0.02 0.02 0.01 0.13
5.6: 0.71 0.05 0.02 0.02 0.01 0.14
5.8: 0.54 0.04 0.02 0.02 0.01 0.10
6.0: 0.44 0.04 0.01 0.01 0.01 0.07
6.2: 0.44 0.04 0.02 0.01 0.02 0.08
6.4: 0.47 0.04 0.05 0.01 0.01 0.06
6.6: 0.58 0.05 0.07 0.01 0.01 0.06
6.8: 0.66 0.05 0.09 0.01 0.01 0.07
7.0: 0.66 0.05 0.11 0.01 0.01 0.08
7.2: 0.78 0.05 0.15 0.01 0.01 0.09

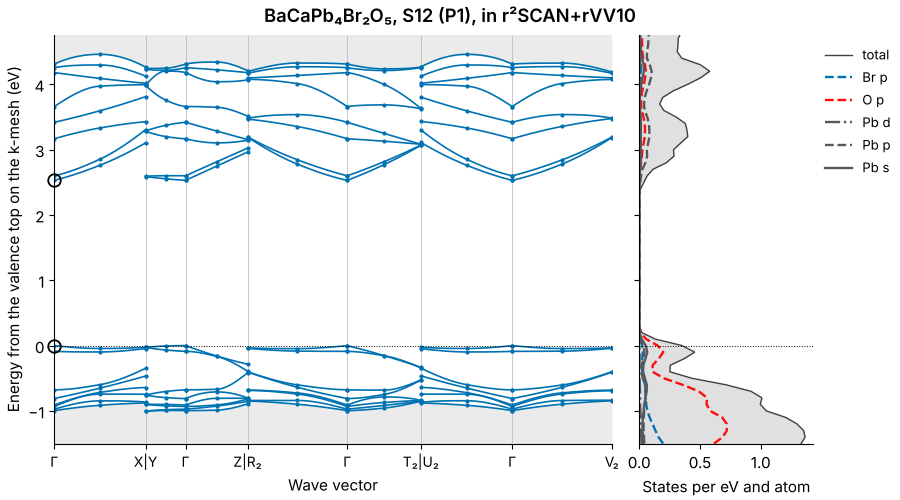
Bands and density of states of S12, in its cell of 26 atoms. The gap is 2.53 eV and direct. The valence top lies at Γ with most weight on O p, and the conduction bottom at Γ with most on Pb p. Dots are calculated levels and lines join them in order of energy; only 16 bands round the valence top were kept, and any others lie in the grey areas. Rings mark the band edges.

S145, an ordered state, has 26 atoms in the cell that was calculated.
Its relaxation, from the learned potential's structure, with the volume in Å³/atom, the pressure in GPa, the largest force in eV/Å and the energy in meV/atom above the last step's:
23.063 +1.07 0.430 +2.26
23.527 +0.56 0.425 +2.35
23.261 +0.03 0.054 +0.09
23.294 -0.05 0.041 +0.12
23.261 -0.01 0.009 0.00
Relaxed:
P1; a 7.115, b 7.907, c 11.643, α 100.8, β 96.2, γ 107.3
Ba 0.726 0.179 0.451
Ba 0.744 0.679 0.472
Ca 0.641 0.246 0.781
Ca 0.617 0.743 0.795
Pb 0.352 0.254 0.208
Pb 0.746 0.038 0.091
Pb 0.301 0.508 0.960
Pb 0.297 0.340 0.535
Pb 0.354 0.775 0.235
Pb 0.763 0.518 0.057
Pb 0.304 0.983 0.914
Pb 0.319 0.851 0.570
Br 0.957 0.572 0.727
Br 0.991 0.442 0.297
Br 0.933 0.054 0.709
Br 0.015 0.945 0.320
O 0.466 0.802 0.972
O 0.548 0.060 0.218
O 0.557 0.487 0.877
O 0.482 0.179 0.597
O 0.490 0.365 0.391
O 0.625 0.214 0.993
O 0.503 0.533 0.142
O 0.459 0.953 0.767
O 0.483 0.632 0.609
O 0.513 0.847 0.415
Ba has 6 or 7 Br/O at 2.51–3.55 Å (uncounted ones from 3.64); Ca has 4 or 6 Br/O at 2.16–3.09 Å; Pb has 3 or 4 Br/O at 2.14–3.32 Å (uncounted ones from 3.28).
By those neighbours, the Ba polyhedra share edges with one another and form chains; the Ca polyhedra share corners with one another and form chains; the Pb polyhedra share corners and edges with one another and form sheets. All the bonds between cations and anions together form a three-dimensional network.

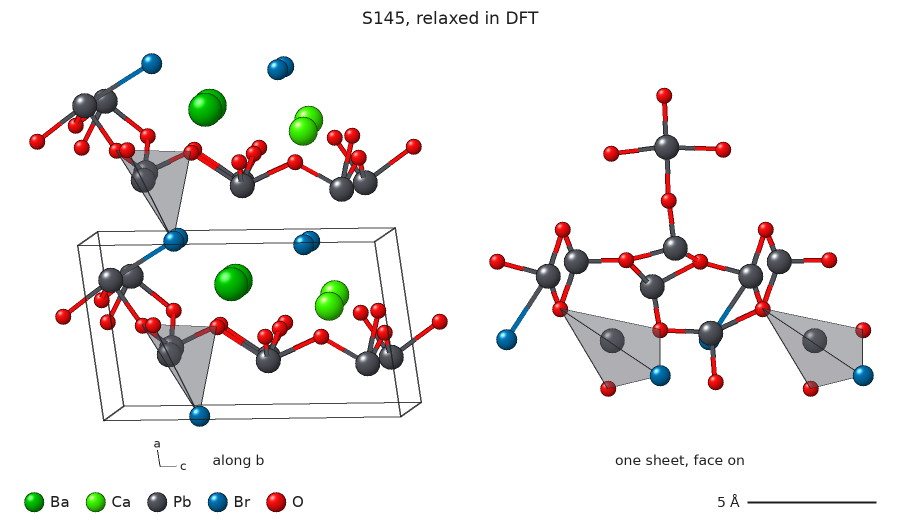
S145, relaxed in DFT, seen along b (left) and as one sheet, face on (right), with its conventional cell outlined. Polyhedra are drawn round Pb where four to nine neighbours enclose it, and the bonds of Ba and Ca are left out.

Volume 23.26 Å³/atom. Energy +23.7 meV/atom above DFT's lowest, where the learned potential had +32.8 above its own lowest of these.
On the final k-mesh, 4×3×2, the largest force is 0.023 eV/Å.
The gap is 2.49 eV, and direct to within rounding.
The valence top lies at Y, and is, by the weights at the k-mesh's own edge, 62% O p, 16% Pb s, 10% Br p and 7% Pb p. Its inverse masses along x, y and z are 0.10, 0.05 and 0.00 per electron mass.
The conduction bottom lies at Y, and is, by the weights at the k-mesh's own edge, 50% Pb p, 21% O p, 6% O s, 6% Br p and 6% Pb s. Its inverse masses along x, y and z are 0.58, 1.41 and 0.37 per electron mass.
The relaxation and the bands in r²SCAN+rVV10 took 2259 s on 16 CPU cores (AMD EPYC).
In our DFT code, on that code's own k-mesh, r²SCAN without rVV10 gives a gap of 2.54 eV and the hybrid with 21.2% exact exchange 3.80 eV. That share is 1/ε∞, with ε∞ = 4.71 from r²SCAN's linear response for F1-1, since this one's own ε∞ wasn't calculated. Adding the shift gives 3.75 eV.
The bands nearest the valence top, in eV from it:
Γ: -0.98 -0.83 -0.79 -0.65 -0.57 -0.33 -0.24 -0.01 2.54 2.85 3.29 3.42 3.77 3.96 4.31 4.45
X: -0.99 -0.94 -0.76 -0.74 -0.62 -0.51 -0.28 -0.05 2.79 3.09 3.24 3.42 3.75 4.00 4.39 4.55
Y: -0.98 -0.82 -0.75 -0.70 -0.56 -0.32 -0.28 0.00 2.49 3.02 3.29 3.45 3.54 3.90 4.26 4.69
Z: -0.85 -0.82 -0.71 -0.48 -0.39 -0.35 -0.19 -0.09 3.16 3.24 3.49 3.65 3.81 4.04 4.44 4.53
R_2: -0.89 -0.88 -0.80 -0.70 -0.60 -0.50 -0.20 -0.17 3.25 3.37 3.54 3.77 3.89 4.04 4.36 4.54
T_2: -0.89 -0.80 -0.62 -0.48 -0.45 -0.37 -0.18 -0.08 3.19 3.31 3.50 3.63 3.80 4.01 4.33 4.40
U_2: -0.88 -0.84 -0.77 -0.75 -0.60 -0.53 -0.23 -0.18 3.21 3.35 3.54 3.70 3.94 4.19 4.30 4.56
V_2: -0.96 -0.89 -0.79 -0.76 -0.58 -0.55 -0.26 -0.08 2.86 3.02 3.14 3.41 3.79 3.95 4.19 4.75
0.5 of the way from Γ to X: -0.96 -0.88 -0.73 -0.64 -0.59 -0.52 -0.26 -0.02 2.63 2.99 3.26 3.51 3.74 3.96 4.30 4.48
0.5 of the way from Y to Γ: -0.95 -0.84 -0.80 -0.64 -0.56 -0.33 -0.26 0.00 2.51 2.92 3.29 3.45 3.69 3.93 4.18 4.55
0.5 of the way from Γ to Z: -0.91 -0.82 -0.77 -0.56 -0.52 -0.32 -0.21 -0.04 2.73 3.07 3.36 3.55 3.82 4.09 4.34 4.46
0.5 of the way from R_2 to Γ: -0.94 -0.81 -0.78 -0.72 -0.55 -0.47 -0.29 -0.05 2.75 3.11 3.44 3.74 3.86 4.09 4.19 4.44
0.5 of the way from Γ to T_2: -0.91 -0.81 -0.68 -0.59 -0.53 -0.33 -0.24 -0.03 2.75 3.09 3.36 3.55 3.83 4.02 4.33 4.42
0.5 of the way from U_2 to Γ: -0.94 -0.86 -0.80 -0.69 -0.55 -0.46 -0.27 -0.06 2.75 3.02 3.40 3.66 3.90 4.10 4.37 4.51
0.5 of the way from Γ to V_2: -0.92 -0.86 -0.79 -0.63 -0.55 -0.50 -0.27 -0.04 2.66 2.94 3.19 3.48 3.71 3.94 4.30 4.50
The density of states per eV and atom, smeared by 0.1 eV, against the energy in eV from the valence top. An orbital's share counts only what lies in the atoms' spheres. Energies with no states are left out. Columns: total, O p, Ca d, Br p, Pb s, Pb p.
-8.0: 0.10 0.02 0.00 0.00 0.05 0.00
-7.8: 0.23 0.03 0.00 0.00 0.11 0.00
-7.6: 0.30 0.05 0.00 0.00 0.15 0.00
-7.4: 0.22 0.03 0.00 0.00 0.11 0.00
-7.2: 0.26 0.04 0.00 0.00 0.13 0.00
-7.0: 0.36 0.06 0.00 0.00 0.19 0.00
-6.8: 0.38 0.05 0.00 0.00 0.20 0.00
-6.6: 0.33 0.04 0.00 0.00 0.17 0.00
-6.4: 0.39 0.04 0.00 0.00 0.21 0.00
-6.2: 0.38 0.04 0.00 0.00 0.20 0.00
-6.0: 0.11 0.01 0.00 0.00 0.06 0.00
-4.0: 0.01 0.00 0.00 0.00 0.00 0.00
-3.8: 0.20 0.07 0.00 0.01 0.00 0.02
-3.6: 0.41 0.15 0.00 0.04 0.00 0.05
-3.4: 0.54 0.20 0.00 0.05 0.01 0.06
-3.2: 0.61 0.20 0.00 0.09 0.00 0.05
-3.0: 0.76 0.24 0.00 0.12 0.01 0.06
-2.8: 0.89 0.27 0.00 0.17 0.01 0.06
-2.6: 0.97 0.30 0.01 0.21 0.01 0.05
-2.4: 1.07 0.35 0.01 0.22 0.01 0.05
-2.2: 1.16 0.38 0.01 0.26 0.01 0.05
-2.0: 1.22 0.44 0.01 0.27 0.01 0.05
-1.8: 1.34 0.51 0.01 0.29 0.02 0.05
-1.6: 1.07 0.44 0.01 0.22 0.02 0.03
-1.4: 1.17 0.53 0.01 0.20 0.03 0.03
-1.2: 0.90 0.46 0.01 0.10 0.03 0.03
-1.0: 0.99 0.57 0.01 0.06 0.03 0.03
-0.8: 0.92 0.51 0.01 0.05 0.05 0.04
-0.6: 0.74 0.36 0.00 0.05 0.08 0.05
-0.4: 0.46 0.22 0.00 0.03 0.06 0.03
-0.2: 0.44 0.20 0.00 0.03 0.06 0.03
0.0: 0.25 0.12 0.00 0.02 0.03 0.01
0.2: 0.01 0.01 0.00 0.00 0.00 0.00
2.4: 0.02 0.00 0.00 0.00 0.00 0.00
2.6: 0.07 0.01 0.00 0.00 0.00 0.02
2.8: 0.13 0.01 0.00 0.00 0.00 0.03
3.0: 0.25 0.02 0.00 0.01 0.01 0.06
3.2: 0.35 0.03 0.00 0.01 0.01 0.08
3.4: 0.36 0.03 0.00 0.01 0.02 0.08
3.6: 0.31 0.03 0.00 0.01 0.01 0.07
3.8: 0.39 0.04 0.00 0.01 0.01 0.09
4.0: 0.34 0.04 0.00 0.01 0.01 0.08
4.2: 0.31 0.03 0.00 0.01 0.01 0.07
4.4: 0.35 0.04 0.01 0.01 0.01 0.08
4.6: 0.40 0.04 0.01 0.01 0.01 0.08
4.8: 0.63 0.07 0.01 0.02 0.02 0.14
5.0: 0.49 0.05 0.01 0.01 0.01 0.10
5.2: 0.59 0.06 0.02 0.01 0.02 0.12
5.4: 0.59 0.06 0.02 0.01 0.02 0.11
5.6: 0.62 0.06 0.03 0.02 0.02 0.12
5.8: 0.55 0.05 0.03 0.01 0.02 0.10
6.0: 0.49 0.04 0.04 0.01 0.01 0.08
6.2: 0.64 0.05 0.06 0.02 0.01 0.10
6.4: 0.73 0.05 0.08 0.02 0.01 0.10
6.6: 0.72 0.05 0.10 0.02 0.01 0.10
6.8: 0.71 0.05 0.12 0.02 0.01 0.09
7.0: 0.74 0.05 0.13 0.02 0.01 0.10

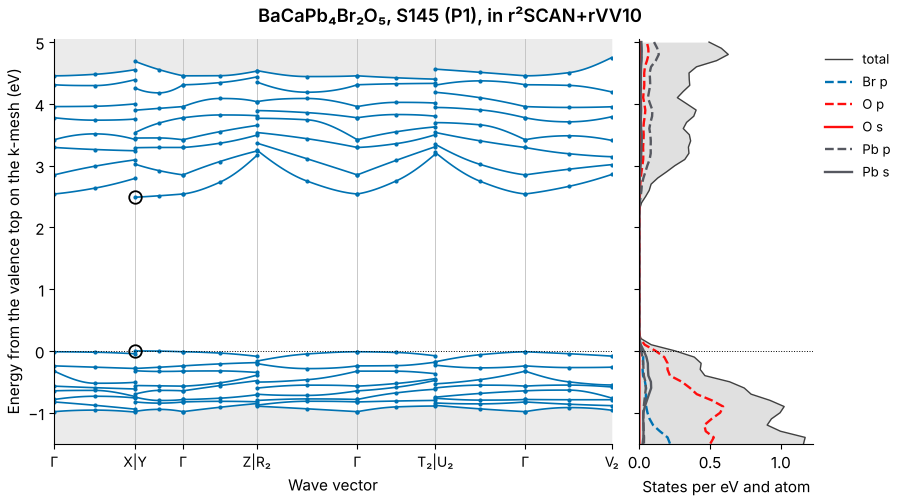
Bands and density of states of S145, in its cell of 26 atoms. The gap is 2.49 eV and direct. The valence top lies at Y with most weight on O p, and the conduction bottom at Y with most on Pb p. Dots are calculated levels and lines join them in order of energy; only 16 bands round the valence top were kept, and any others lie in the grey areas. Rings mark the band edges.

S223, an ordered state, has 26 atoms in the cell that was calculated.
Its relaxation, from the learned potential's structure, with the volume in Å³/atom, the pressure in GPa, the largest force in eV/Å and the energy in meV/atom above the last step's:
23.394 +1.04 0.300 +1.91
23.865 +0.39 0.303 +1.47
23.746 +0.01 0.007 0.00
Relaxed:
Cmc21; a 14.097, b 14.936, c 5.864, α 90.0, β 90.0, γ 90.0
Ba 4a 0.500 0.902 0.392
Ca 4a 0.500 0.432 0.840
Pb 8b 0.176 0.907 0.345
Pb 8b 0.658 0.898 0.895
Br 8b 0.633 0.274 0.854
O 4a 0.500 0.924 0.918
O 8b 0.326 0.962 0.243
O 8b 0.894 0.003 0.592
Ba has 7 Br/O at 2.61–3.23 Å; Ca has 6 Br/O at 2.31–3.01 Å; Pb has 3 O at 2.23–2.34 Å.
By those neighbours, the Ba polyhedra share corners and edges with one another and form chains; the Ca polyhedra share edges with one another and form chains; the Pb polyhedra share corners with one another and form chains. All the bonds between cations and anions together form a three-dimensional network.

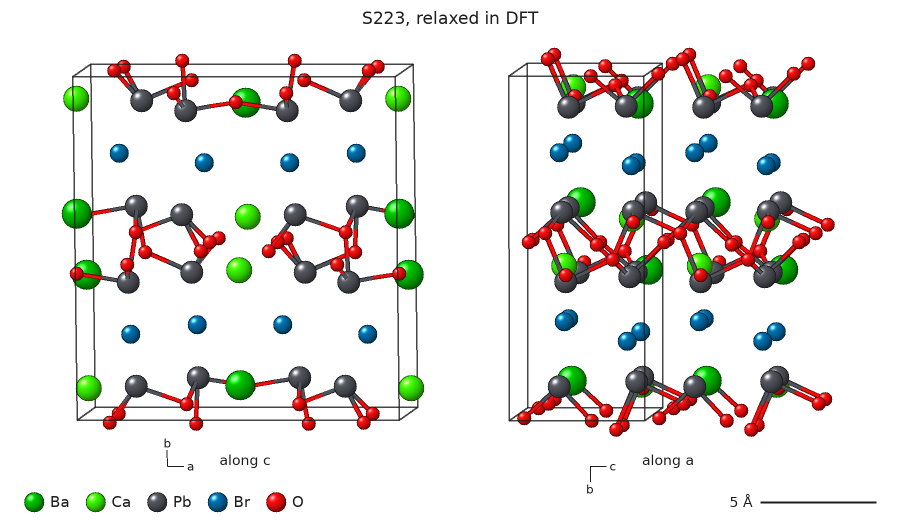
S223, relaxed in DFT, seen along c (left) and along a (right), with its conventional cell outlined. The bonds of Ba and Ca are left out.

Volume 23.75 Å³/atom. Energy +29.9 meV/atom above DFT's lowest, where the learned potential had +35.9 above its own lowest of these.
On the final k-mesh, 4×3×3, the largest force is 0.032 eV/Å.
The gap is 2.88 eV, and the smallest direct one 3.02 eV.
The valence top lies at 0.5 of the way from Γ to Z, and is, by the weights at the k-mesh's own edge, 47% O p, 24% Br p, 18% Pb s and 9% Pb p. Its inverse masses along x, y and z are 0.61, 0.57 and 0.40 per electron mass.
The conduction bottom lies at T, and is, by the weights at the k-mesh's own edge, 55% Pb p, 17% O p, 6% O s, 6% Br p and 4% Ca d, 2-fold degenerate or nearly so. Its inverse masses along x, y and z, as a mean over those bands, are 1.67, 1.03 and 1.50 per electron mass.
The relaxation and the bands in r²SCAN+rVV10 took 3238 s on 16 CPU cores (Intel(R) Xeon(R) Processor).
In our DFT code, on that code's own k-mesh, r²SCAN without rVV10 gives a gap of 2.86 eV and the hybrid with 21.2% exact exchange 4.07 eV. That share is 1/ε∞, with ε∞ = 4.71 from r²SCAN's linear response for F1-1, since this one's own ε∞ wasn't calculated. Adding the shift gives 4.09 eV.
The bands nearest the valence top, in eV from it:
Γ: -0.88 -0.88 -0.74 -0.59 -0.58 -0.52 -0.25 -0.13 2.96 3.07 3.28 3.78 3.79 3.91 4.11 4.25
Y: -0.88 -0.83 -0.60 -0.59 -0.50 -0.50 -0.44 -0.15 3.16 3.28 3.30 3.46 3.55 3.72 3.79 4.04
C_0: -0.88 -0.83 -0.60 -0.59 -0.51 -0.50 -0.44 -0.14 3.16 3.26 3.30 3.48 3.55 3.72 3.80 4.04
SIGMA_0: -0.88 -0.83 -0.60 -0.59 -0.51 -0.50 -0.44 -0.14 3.16 3.26 3.30 3.48 3.55 3.72 3.80 4.04
Z: -0.94 -0.94 -0.62 -0.62 -0.50 -0.50 -0.08 -0.08 3.15 3.15 3.61 3.61 3.65 3.65 4.22 4.22
A_0: -0.74 -0.74 -0.60 -0.60 -0.37 -0.37 -0.22 -0.22 2.88 2.88 3.60 3.60 3.80 3.80 4.25 4.25
E_0: -0.74 -0.74 -0.60 -0.60 -0.37 -0.37 -0.22 -0.22 2.88 2.88 3.60 3.60 3.80 3.80 4.25 4.25
T: -0.74 -0.74 -0.60 -0.60 -0.37 -0.37 -0.22 -0.22 2.88 2.88 3.60 3.60 3.80 3.80 4.25 4.25
S: -0.90 -0.78 -0.73 -0.63 -0.59 -0.51 -0.35 -0.17 2.97 3.23 3.31 3.48 3.75 3.90 4.07 4.27
R: -0.87 -0.87 -0.72 -0.72 -0.41 -0.41 -0.15 -0.15 3.10 3.10 3.58 3.58 3.73 3.73 4.11 4.11
0.5 of the way from Γ to Y: -0.89 -0.83 -0.62 -0.60 -0.59 -0.48 -0.35 -0.15 3.09 3.10 3.48 3.55 3.59 3.84 3.98 4.07
0.5 of the way from Y to C_0: -0.88 -0.83 -0.60 -0.59 -0.51 -0.50 -0.44 -0.15 3.16 3.27 3.30 3.46 3.55 3.72 3.79 4.04
0.5 of the way from SIGMA_0 to Γ: -0.90 -0.78 -0.72 -0.69 -0.59 -0.51 -0.34 -0.13 2.96 3.13 3.25 3.67 3.77 3.84 4.07 4.13
0.5 of the way from Γ to Z: -0.92 -0.78 -0.72 -0.72 -0.59 -0.55 -0.33 0.00 3.02 3.02 3.47 3.58 3.63 4.01 4.27 4.45
0.5 of the way from Z to A_0: -0.81 -0.81 -0.68 -0.68 -0.47 -0.47 -0.15 -0.15 3.10 3.10 3.54 3.54 3.75 3.75 4.14 4.14
0.5 of the way from E_0 to T: -0.74 -0.74 -0.60 -0.60 -0.37 -0.37 -0.22 -0.22 2.88 2.88 3.60 3.60 3.80 3.80 4.25 4.25
0.5 of the way from T to Y: -0.93 -0.76 -0.71 -0.62 -0.56 -0.42 -0.29 -0.21 2.96 3.28 3.30 3.34 3.75 3.81 4.18 4.20
0.5 of the way from Γ to S: -0.90 -0.83 -0.74 -0.62 -0.59 -0.51 -0.30 -0.15 2.96 3.10 3.34 3.65 3.75 3.93 4.02 4.23
0.5 of the way from S to R: -0.90 -0.89 -0.74 -0.73 -0.56 -0.55 -0.30 -0.10 2.98 3.15 3.43 3.47 3.73 3.97 4.01 4.22
0.5 of the way from R to Z: -0.91 -0.91 -0.67 -0.67 -0.46 -0.46 -0.11 -0.11 3.12 3.12 3.57 3.57 3.73 3.73 4.14 4.14
0.5 of the way from Z to T: -0.89 -0.89 -0.64 -0.64 -0.42 -0.42 -0.13 -0.13 3.02 3.02 3.65 3.65 3.70 3.70 4.20 4.20
The density of states per eV and atom, smeared by 0.1 eV, against the energy in eV from the valence top. An orbital's share counts only what lies in the atoms' spheres. Energies with no states are left out. Columns: total, O p, Ca d, Br p, Ba d, Pb s, Pb p.
-8.0: 0.11 0.02 0.00 0.00 0.00 0.05 0.00
-7.8: 0.10 0.02 0.00 0.00 0.00 0.05 0.00
-7.6: 0.24 0.04 0.00 0.00 0.00 0.12 0.00
-7.4: 0.30 0.05 0.00 0.00 0.00 0.15 0.00
-7.2: 0.38 0.06 0.00 0.00 0.00 0.19 0.00
-7.0: 0.38 0.06 0.00 0.00 0.00 0.19 0.00
-6.8: 0.30 0.04 0.00 0.00 0.00 0.16 0.00
-6.6: 0.28 0.04 0.00 0.00 0.00 0.15 0.00
-6.4: 0.38 0.04 0.00 0.00 0.00 0.19 0.00
-6.2: 0.22 0.02 0.00 0.00 0.00 0.12 0.00
-6.0: 0.12 0.01 0.00 0.00 0.00 0.07 0.00
-5.8: 0.04 0.00 0.00 0.00 0.00 0.03 0.00
-5.6: 0.05 0.00 0.00 0.00 0.00 0.03 0.00
-3.6: 0.21 0.08 0.00 0.01 0.00 0.00 0.02
-3.4: 0.77 0.32 0.00 0.04 0.00 0.01 0.09
-3.2: 0.68 0.28 0.00 0.05 0.00 0.01 0.07
-3.0: 0.73 0.27 0.00 0.08 0.00 0.01 0.06
-2.8: 0.91 0.34 0.00 0.11 0.00 0.02 0.07
-2.6: 0.84 0.29 0.00 0.14 0.00 0.01 0.05
-2.4: 1.07 0.37 0.01 0.20 0.00 0.01 0.05
-2.2: 1.15 0.42 0.01 0.22 0.00 0.01 0.05
-2.0: 1.40 0.55 0.01 0.26 0.01 0.02 0.05
-1.8: 1.48 0.65 0.01 0.23 0.01 0.02 0.04
-1.6: 1.30 0.51 0.01 0.28 0.00 0.02 0.03
-1.4: 1.30 0.50 0.01 0.32 0.00 0.02 0.02
-1.2: 0.93 0.42 0.01 0.17 0.00 0.02 0.02
-1.0: 0.57 0.31 0.01 0.06 0.00 0.03 0.02
-0.8: 0.81 0.40 0.01 0.08 0.00 0.07 0.04
-0.6: 0.89 0.39 0.00 0.11 0.00 0.10 0.05
-0.4: 0.50 0.19 0.00 0.07 0.00 0.07 0.03
-0.2: 0.42 0.16 0.00 0.05 0.00 0.06 0.03
0.0: 0.18 0.07 0.00 0.03 0.00 0.03 0.01
0.2: 0.01 0.00 0.00 0.00 0.00 0.00 0.00
2.8: 0.06 0.00 0.00 0.00 0.00 0.00 0.01
3.0: 0.42 0.04 0.00 0.01 0.00 0.01 0.09
3.2: 0.34 0.03 0.00 0.01 0.00 0.01 0.07
3.4: 0.37 0.03 0.00 0.01 0.01 0.01 0.09
3.6: 0.53 0.05 0.00 0.01 0.01 0.01 0.14
3.8: 0.43 0.04 0.00 0.01 0.01 0.00 0.11
4.0: 0.41 0.04 0.00 0.01 0.01 0.00 0.10
4.2: 0.45 0.05 0.00 0.01 0.01 0.01 0.11
4.4: 0.38 0.04 0.00 0.01 0.01 0.01 0.09
4.6: 0.52 0.05 0.01 0.01 0.02 0.02 0.10
4.8: 0.35 0.03 0.00 0.01 0.02 0.01 0.07
5.0: 0.38 0.04 0.01 0.01 0.01 0.01 0.08
5.2: 0.50 0.05 0.01 0.01 0.02 0.02 0.10
5.4: 0.51 0.05 0.01 0.01 0.02 0.02 0.11
5.6: 0.63 0.06 0.02 0.01 0.03 0.02 0.13
5.8: 0.42 0.04 0.01 0.01 0.02 0.02 0.08
6.0: 0.49 0.05 0.02 0.01 0.03 0.01 0.09
6.2: 0.55 0.05 0.03 0.01 0.03 0.02 0.09
6.4: 0.63 0.06 0.07 0.01 0.03 0.02 0.09
6.6: 0.82 0.08 0.11 0.01 0.05 0.02 0.11
6.8: 0.87 0.08 0.14 0.01 0.05 0.02 0.10
7.0: 0.90 0.07 0.16 0.02 0.06 0.02 0.09

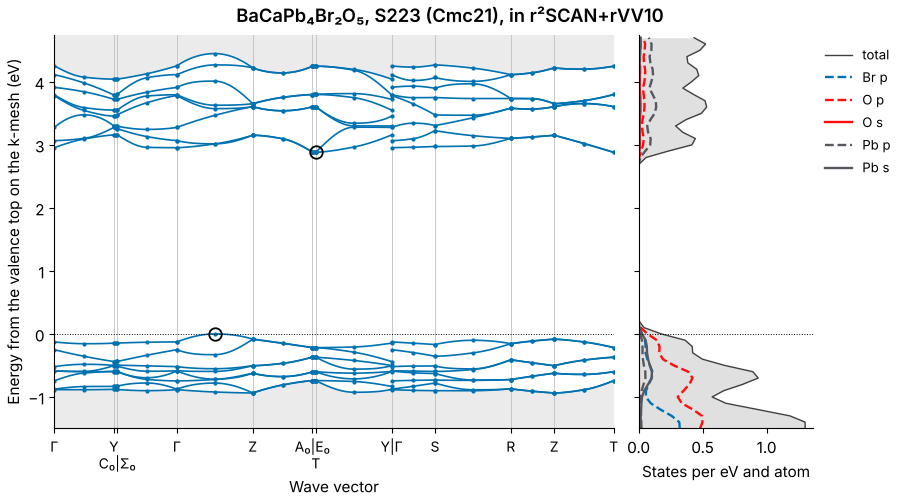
Bands and density of states of S223, in its cell of 26 atoms. The gap is 2.88 eV and indirect. The valence top lies between Γ and Z with most weight on O p, and the conduction bottom at T with most on Pb p. Dots are calculated levels and lines join them in order of energy; only 16 bands round the valence top were kept, and any others lie in the grey areas. Rings mark the band edges.

S229, an ordered state, has 13 atoms in the cell that was calculated.
Its relaxation, from the learned potential's structure, with the volume in Å³/atom, the pressure in GPa, the largest force in eV/Å and the energy in meV/atom above the last step's:
24.176 +0.95 0.371 +2.02
23.694 +1.38 0.396 +3.12
24.426 -0.18 0.072 +0.16
24.290 +0.02 0.029 +0.04
24.313 +0.05 0.006 0.00
Relaxed:
Cm; a 19.495, b 5.950, c 5.658, α 90.0, β 105.6, γ 90.0
Ba 2a 0.853 0.500 0.446
Ca 2a 0.681 0.000 0.276
Pb 2a 0.528 0.500 0.156
Pb 2a 0.790 0.000 0.829
Pb 2a 0.569 0.000 0.622
Pb 2a 0.685 0.500 0.665
Br 2a 0.939 0.000 0.506
Br 2a 0.932 0.500 0.016
O 4b 0.604 0.743 0.385
O 4b 0.758 0.249 0.530
O 2a 0.678 0.000 0.873
Ba has 6 Br/O at 2.51–3.39 Å; Ca has 5 O at 2.26–2.34 Å; Pb has 3 or 4 Br/O at 2.21–2.95 Å.
By those neighbours, the Ba polyhedra share corners with one another and form sheets; no two Ca share an anion; the Pb polyhedra share corners and edges with one another and form chains. All the bonds between cations and anions together form a three-dimensional network.

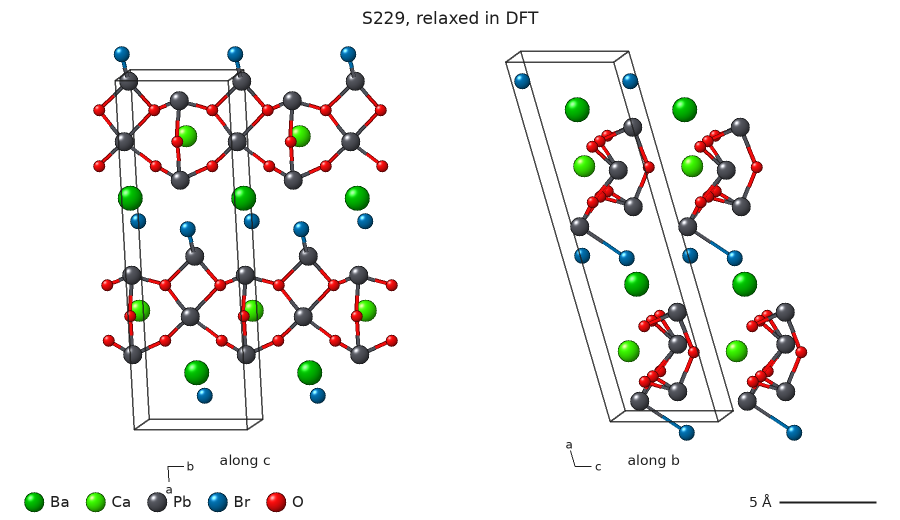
S229, relaxed in DFT, seen along c (left) and along b (right), with its conventional cell outlined. The bonds of Ba and Ca are left out.

Volume 24.31 Å³/atom. Energy +29.1 meV/atom above DFT's lowest, where the learned potential had +36.1 above its own lowest of these.
On the final k-mesh, 4×4×3, the largest force is 0.011 eV/Å.
The gap is 2.58 eV, and the smallest direct one 2.75 eV.
The valence top lies at 0.25 of the way from D_2 to A, and is, by the weights at the k-mesh's own edge, 68% O p, 20% Pb s and 8% Pb p. Its inverse masses along x, y and z are 0.45, 0.51 and 0.48 per electron mass.
The conduction bottom lies at M_2, and is, by the weights at the k-mesh's own edge, 53% Pb p, 15% Pb s, 11% O p, 8% O s and 4% Br p. Its inverse masses along x, y and z are 1.40, 1.70 and 1.89 per electron mass.
The relaxation and the bands in r²SCAN+rVV10 took 1181 s on 16 CPU cores (AMD EPYC).
In our DFT code, on that code's own k-mesh, r²SCAN without rVV10 gives a gap of 2.67 eV and the hybrid with 21.2% exact exchange 3.93 eV. That share is 1/ε∞, with ε∞ = 4.71 from r²SCAN's linear response for F1-1, since this one's own ε∞ wasn't calculated. Adding the shift gives 3.84 eV.
The bands nearest the valence top, in eV from it:
Γ: -1.34 -1.28 -1.16 -1.08 -0.99 -0.76 -0.63 -0.15 2.96 3.89 4.03 4.24 4.40 4.89 5.38 5.40
C: -1.42 -1.33 -1.25 -1.09 -0.98 -0.61 -0.12 -0.02 2.77 3.47 3.83 4.57 5.24 5.45 5.58 5.68
C_2: -1.42 -1.33 -1.25 -1.09 -0.98 -0.61 -0.12 -0.02 2.77 3.47 3.83 4.57 5.24 5.45 5.58 5.68
Y_2: -1.34 -1.29 -1.08 -1.07 -0.98 -0.78 -0.66 -0.34 3.34 3.58 3.82 4.29 4.48 4.68 5.23 5.48
M_2: -1.25 -1.14 -1.03 -0.85 -0.79 -0.76 -0.36 -0.16 2.60 3.83 4.32 4.37 4.69 4.99 5.24 5.36
D: -1.29 -1.28 -1.17 -0.94 -0.86 -0.49 -0.03 -0.01 3.28 3.70 3.92 4.27 4.82 4.85 5.20 5.53
D_2: -1.29 -1.28 -1.17 -0.94 -0.86 -0.49 -0.03 -0.01 3.28 3.70 3.92 4.27 4.82 4.85 5.20 5.53
A: -1.37 -1.18 -1.07 -0.86 -0.76 -0.76 -0.44 -0.12 2.79 3.44 4.48 4.64 4.94 5.01 5.13 5.19
L_2: -1.29 -1.28 -1.17 -0.94 -0.87 -0.47 -0.04 0.00 3.31 3.65 3.89 4.43 4.63 4.86 5.24 5.63
V_2: -1.38 -1.35 -1.28 -1.08 -1.00 -0.60 -0.11 0.00 2.76 3.47 3.85 4.66 5.21 5.32 5.50 5.59
0.25 of the way from Γ to C: -1.38 -1.21 -1.13 -1.09 -0.98 -0.88 -0.52 -0.14 2.95 3.72 3.88 4.50 4.61 4.95 5.36 5.39
0.5 of the way from Γ to C: -1.35 -1.25 -1.18 -1.09 -1.00 -0.84 -0.26 -0.12 2.85 3.61 3.85 4.68 4.91 5.06 5.33 5.51
0.75 of the way from Γ to C: -1.39 -1.34 -1.29 -1.09 -0.99 -0.64 -0.11 -0.04 2.75 3.55 3.87 4.69 5.11 5.27 5.33 5.61
0.25 of the way from C_2 to Y_2: -1.36 -1.29 -1.21 -1.11 -0.98 -0.71 -0.17 -0.16 2.86 3.50 3.77 4.45 5.19 5.28 5.53 5.83
0.5 of the way from C_2 to Y_2: -1.30 -1.23 -1.16 -1.03 -1.00 -0.87 -0.38 -0.24 3.01 3.56 3.80 4.28 4.87 5.06 5.51 5.72
0.75 of the way from C_2 to Y_2: -1.36 -1.20 -1.11 -1.03 -1.00 -0.85 -0.57 -0.31 3.22 3.53 3.99 4.10 4.59 4.85 5.39 5.48
0.25 of the way from Y_2 to Γ: -1.32 -1.29 -1.09 -1.08 -0.98 -0.78 -0.65 -0.32 3.24 3.68 3.83 4.28 4.44 4.75 5.25 5.47
0.5 of the way from Y_2 to Γ: -1.30 -1.30 -1.12 -1.08 -0.98 -0.77 -0.64 -0.25 3.10 3.85 3.86 4.26 4.39 4.86 5.30 5.43
0.75 of the way from Y_2 to Γ: -1.32 -1.28 -1.15 -1.08 -0.98 -0.76 -0.63 -0.18 3.00 3.88 3.98 4.24 4.38 4.90 5.35 5.39
0.25 of the way from Γ to M_2: -1.29 -1.28 -1.12 -1.07 -0.97 -0.75 -0.60 -0.14 2.98 3.90 3.94 4.31 4.34 4.92 5.35 5.44
0.5 of the way from Γ to M_2: -1.27 -1.19 -1.05 -1.04 -0.93 -0.75 -0.51 -0.13 3.06 3.52 4.07 4.27 4.52 4.89 5.46 5.66
0.75 of the way from Γ to M_2: -1.25 -1.17 -1.03 -0.88 -0.87 -0.75 -0.40 -0.14 2.80 3.61 4.24 4.31 4.78 4.78 5.44 5.58
0.25 of the way from M_2 to D: -1.26 -1.11 -1.06 -0.90 -0.85 -0.69 -0.34 -0.15 2.71 3.81 4.23 4.42 4.58 5.13 5.29 5.35
0.5 of the way from M_2 to D: -1.21 -1.14 -1.11 -0.98 -0.91 -0.56 -0.27 -0.12 2.95 3.70 4.23 4.31 4.57 4.98 5.46 5.54
0.75 of the way from M_2 to D: -1.30 -1.25 -1.14 -0.95 -0.90 -0.50 -0.11 -0.07 3.20 3.65 3.96 4.46 4.65 4.91 5.30 5.50
0.25 of the way from D_2 to A: -1.38 -1.23 -1.18 -0.96 -0.86 -0.52 -0.11 0.02 3.32 3.59 3.99 4.22 4.78 4.87 5.38 5.50
0.5 of the way from D_2 to A: -1.29 -1.21 -1.10 -1.05 -0.89 -0.57 -0.27 -0.03 3.21 3.42 4.09 4.50 4.81 4.84 5.33 5.56
0.75 of the way from D_2 to A: -1.31 -1.17 -1.13 -0.88 -0.87 -0.68 -0.39 -0.09 2.91 3.44 4.30 4.68 4.85 4.97 5.18 5.25
0.25 of the way from A to Γ: -1.35 -1.17 -1.07 -0.89 -0.80 -0.75 -0.45 -0.17 2.78 3.52 4.36 4.60 4.70 5.06 5.25 5.53
0.5 of the way from A to Γ: -1.32 -1.16 -1.06 -0.96 -0.94 -0.75 -0.51 -0.22 2.80 3.72 4.13 4.46 4.53 5.10 5.44 5.50
0.75 of the way from A to Γ: -1.29 -1.29 -1.10 -1.07 -0.98 -0.76 -0.59 -0.18 2.90 3.93 3.96 4.30 4.47 5.01 5.32 5.50
0.25 of the way from L_2 to Γ: -1.33 -1.25 -1.19 -0.99 -0.89 -0.54 -0.11 -0.04 3.32 3.52 3.96 4.28 4.61 4.95 5.46 5.74
0.5 of the way from L_2 to Γ: -1.35 -1.18 -1.13 -1.04 -0.96 -0.78 -0.29 -0.11 3.15 3.46 3.96 4.26 4.81 5.08 5.40 5.72
0.75 of the way from L_2 to Γ: -1.34 -1.20 -1.10 -1.08 -0.97 -0.85 -0.51 -0.14 2.96 3.69 3.93 4.38 4.65 5.02 5.28 5.46
0.25 of the way from Γ to V_2: -1.38 -1.22 -1.13 -1.09 -0.98 -0.86 -0.54 -0.15 2.96 3.72 3.90 4.48 4.57 4.94 5.34 5.41
0.5 of the way from Γ to V_2: -1.35 -1.23 -1.15 -1.07 -1.00 -0.88 -0.32 -0.14 2.90 3.56 3.88 4.61 4.88 5.04 5.34 5.52
0.75 of the way from Γ to V_2: -1.38 -1.30 -1.28 -1.10 -0.99 -0.68 -0.13 -0.09 2.79 3.51 3.86 4.65 5.08 5.28 5.40 5.58
The density of states per eV and atom, smeared by 0.1 eV, against the energy in eV from the valence top. An orbital's share counts only what lies in the atoms' spheres. Energies with no states are left out. Columns: total, O p, Ca d, Br p, Ba d, Pb s, Pb p.
-7.8: 0.02 0.00 0.00 0.00 0.00 0.01 0.00
-7.6: 0.17 0.03 0.00 0.00 0.00 0.09 0.00
-7.4: 0.31 0.05 0.00 0.00 0.00 0.16 0.00
-7.2: 0.25 0.04 0.00 0.00 0.00 0.13 0.00
-7.0: 0.47 0.07 0.00 0.00 0.00 0.24 0.00
-6.8: 0.63 0.09 0.00 0.00 0.00 0.32 0.00
-6.6: 0.33 0.05 0.00 0.00 0.00 0.17 0.00
-6.4: 0.24 0.03 0.00 0.00 0.00 0.13 0.00
-6.2: 0.35 0.04 0.00 0.00 0.00 0.18 0.00
-6.0: 0.29 0.03 0.00 0.00 0.00 0.15 0.00
-5.8: 0.02 0.00 0.00 0.00 0.00 0.01 0.00
-3.6: 0.05 0.02 0.00 0.01 0.00 0.00 0.01
-3.4: 0.65 0.23 0.00 0.07 0.00 0.00 0.07
-3.2: 0.83 0.29 0.00 0.10 0.00 0.00 0.08
-3.0: 0.63 0.20 0.00 0.10 0.00 0.00 0.05
-2.8: 0.71 0.21 0.00 0.13 0.00 0.00 0.05
-2.6: 0.89 0.28 0.00 0.17 0.00 0.01 0.06
-2.4: 0.90 0.29 0.00 0.18 0.00 0.01 0.05
-2.2: 0.96 0.33 0.00 0.20 0.00 0.01 0.04
-2.0: 1.36 0.47 0.01 0.31 0.00 0.01 0.05
-1.8: 1.26 0.41 0.01 0.33 0.00 0.01 0.05
-1.6: 1.20 0.39 0.01 0.32 0.00 0.02 0.04
-1.4: 1.19 0.51 0.01 0.19 0.00 0.04 0.04
-1.2: 1.49 0.79 0.02 0.13 0.00 0.05 0.05
-1.0: 1.40 0.82 0.01 0.08 0.01 0.04 0.04
-0.8: 0.72 0.40 0.01 0.05 0.00 0.04 0.02
-0.6: 0.42 0.19 0.00 0.05 0.00 0.05 0.02
-0.4: 0.38 0.17 0.00 0.02 0.00 0.05 0.03
-0.2: 0.64 0.30 0.00 0.03 0.00 0.08 0.05
0.0: 0.44 0.21 0.00 0.02 0.00 0.06 0.04
0.2: 0.03 0.01 0.00 0.00 0.00 0.00 0.00
2.6: 0.04 0.00 0.00 0.00 0.00 0.00 0.01
2.8: 0.15 0.01 0.00 0.00 0.00 0.01 0.03
3.0: 0.28 0.02 0.00 0.01 0.00 0.01 0.06
3.2: 0.27 0.02 0.00 0.01 0.00 0.01 0.06
3.4: 0.32 0.03 0.00 0.01 0.00 0.01 0.06
3.6: 0.35 0.03 0.00 0.01 0.00 0.02 0.06
3.8: 0.38 0.03 0.00 0.01 0.01 0.01 0.08
4.0: 0.34 0.03 0.00 0.01 0.01 0.01 0.07
4.2: 0.33 0.03 0.00 0.01 0.01 0.01 0.07
4.4: 0.47 0.04 0.01 0.01 0.01 0.01 0.09
4.6: 0.40 0.04 0.00 0.01 0.01 0.01 0.07
4.8: 0.50 0.04 0.01 0.01 0.02 0.02 0.10
5.0: 0.57 0.05 0.01 0.02 0.02 0.02 0.12
5.2: 0.37 0.03 0.01 0.01 0.01 0.01 0.08
5.4: 0.69 0.06 0.02 0.01 0.03 0.03 0.12
5.6: 0.57 0.05 0.01 0.01 0.03 0.02 0.11
5.8: 0.49 0.04 0.01 0.01 0.03 0.02 0.09
6.0: 0.56 0.05 0.01 0.01 0.03 0.02 0.10
6.2: 0.61 0.06 0.02 0.02 0.04 0.02 0.11
6.4: 0.52 0.05 0.02 0.01 0.04 0.01 0.09
6.6: 0.79 0.07 0.04 0.02 0.07 0.02 0.12
6.8: 0.69 0.06 0.05 0.02 0.06 0.02 0.10
7.0: 0.65 0.05 0.04 0.01 0.06 0.01 0.10
7.2: 0.68 0.04 0.06 0.02 0.07 0.01 0.09
7.4: 0.80 0.05 0.13 0.02 0.06 0.01 0.10

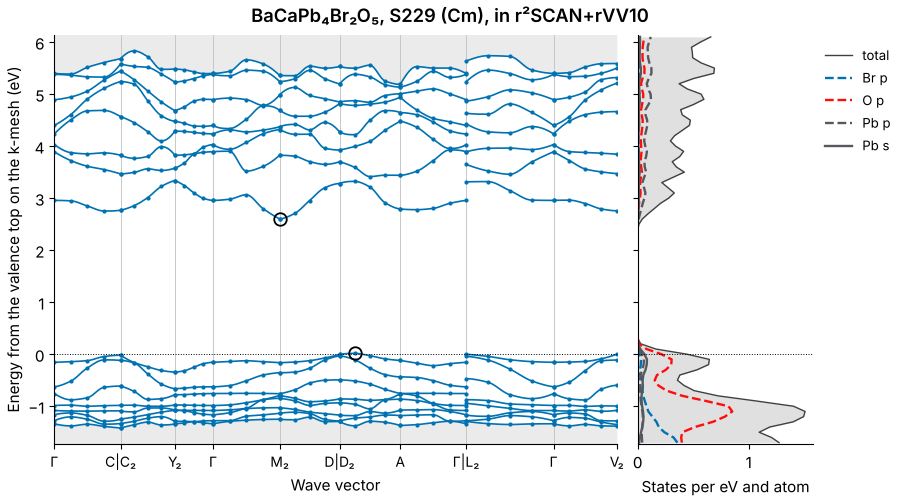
Bands and density of states of S229, in its cell of 13 atoms. The gap is 2.58 eV and indirect. The valence top lies between D₂ and A with most weight on O p, and the conduction bottom at M₂ with most on Pb p. Dots are calculated levels and lines join them in order of energy; only 16 bands round the valence top were kept, and any others lie in the grey areas. Rings mark the band edges.
